# The electronic structure of Ga2Ir3Pb3O12, state by state (part 2 of 2)

The nominal charges in Ga2Ir3Pb3O12 are Ga +3, Ir +4, Pb +2 and O -2. A search with a learned interatomic potential found its low states, of which a few were chosen to stand for the rest. The states were relaxed in DFT (VASP 6.6.1, r²SCAN+rVV10, PAW, a cutoff of 600 eV, no spin-orbit coupling and no U), keeping their symmetry. They were picked by the potential's energies, as the lowest states of the close polymorphs and of some unlike ones, with samples of the orderings, so some low states are left out. The relaxations used a coarser k-mesh than the final energies and bands. Spins started parallel, so other magnetic orders weren't tried here. A structure is given by its space group, its conventional cell in Å and degrees, and one atom of each site, with its Wyckoff position and fractional coordinates. Wave vectors and meshes refer to the primitive cell that was calculated, which isn't always the one printed. An atom's neighbours are those within 1.2 times the distance of its nearest, with each distance scaled by the two atoms' covalent radii, and any within the sum of those radii.

F2-2, an ordering of polymorph F2, has 40 atoms in the cell that was calculated.
Its relaxation, from the learned potential's structure, with the volume in Å³/atom, the pressure in GPa, the largest force in eV/Å and the energy in meV/atom above the last step's:
12.304 +1.79 0.352 +1.88
12.414 +0.02 0.111 +0.06
12.426 -0.05 0.063 +0.01
12.421 +0.04 0.007 0.00
Relaxed:
P1; a 7.285, b 7.813, c 9.429, α 94.3, β 102.8, γ 106.3
Ga 0.870 0.374 0.630
Ga 0.151 0.611 0.371
Ga 0.080 0.125 0.898
Ga 0.324 0.860 0.132
Ir 0.748 0.244 0.242
Ir 0.005 0.489 0.998
Ir 0.249 0.241 0.245
Ir 0.564 0.085 0.886
Ir 0.502 0.999 0.497
Ir 0.760 0.753 0.759
Pb 0.851 0.859 0.125
Pb 0.497 0.484 0.008
Pb 0.361 0.357 0.628
Pb 0.651 0.623 0.387
Pb 0.998 0.001 0.503
Pb 0.286 0.782 0.758
O 0.900 0.471 0.371
O 0.086 0.676 0.182
O 0.122 0.523 0.636
O 0.857 0.654 0.931
O 0.963 0.303 0.813
O 0.708 0.524 0.616
O 0.522 0.338 0.229
O 0.765 0.318 0.039
O 0.324 0.469 0.389
O 0.173 0.339 0.063
O 0.254 0.666 0.974
O 0.502 0.615 0.779
O 0.354 0.212 0.874
O 0.574 0.157 0.688
O 0.566 0.019 0.091
O 0.318 0.121 0.414
O 0.465 0.836 0.313
O 0.166 0.017 0.089
O 0.029 0.913 0.753
O 0.247 0.819 0.512
O 0.790 0.974 0.901
O 0.665 0.851 0.582
O 0.744 0.180 0.462
O 0.975 0.150 0.268
Ga has 4 to 6 O at 1.84–2.12 Å; Ir has 5 or 6 O at 1.92–2.18 Å; Pb has 5 or 6 O at 2.13–2.68 Å (uncounted ones from 2.66); Ir–Pb contacts of 2.63 Å.
By those neighbours, the Ga polyhedra share corners with one another and form isolated groups; the Ir polyhedra share corners and edges with one another and form a three-dimensional network; the Pb polyhedra share corners and edges with one another and form a three-dimensional network. All the bonds between cations and anions together form a three-dimensional network.

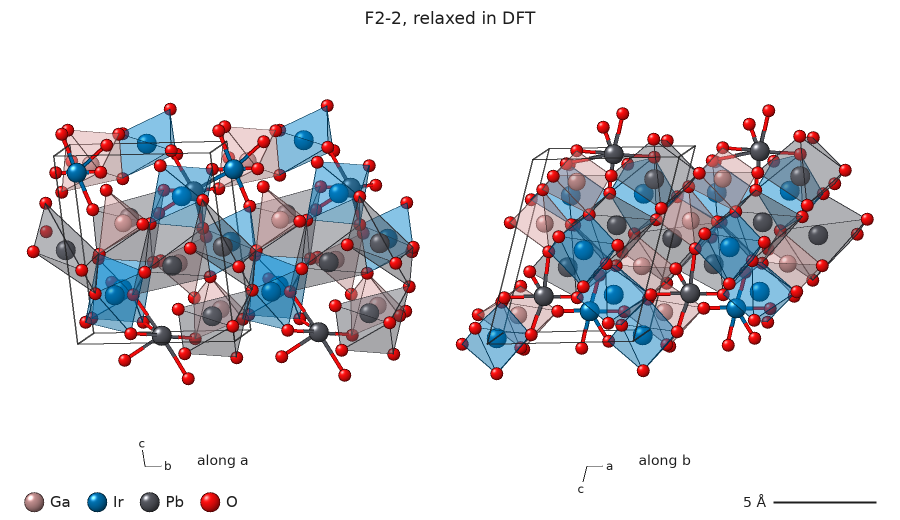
F2-2, relaxed in DFT, seen along a (left) and along b (right), with its conventional cell outlined. Polyhedra are drawn round Ga, Ir and Pb where four to nine neighbours enclose it.

Volume 12.42 Å³/atom. Energy +15.6 meV/atom above DFT's lowest, where the learned potential had +13.4 above its own lowest of these.
On the final k-mesh, 5×5×4, the largest force is 0.047 eV/Å.
It is a metal, with 0.267 states per eV and atom at the Fermi level (0.133 up and 0.134 down), whose weight in the atoms' spheres is 53% Ir d, 35% O p, 5% Pb s and 3% Pb p.
The net moment's size is 0.07 μB for the 40 atoms.
The relaxation and the bands in r²SCAN+rVV10 took 21733 s on 16 CPU cores (AMD EPYC).
The density of states per eV and atom, smeared by 0.1 eV, against the energy in eV from the Fermi level. An orbital's share counts only what lies in the atoms' spheres. Energies with no states are left out. Columns: total, O p, Ga s, Ir s, Ir d, Pb p, up, down.
-8.0: 0.24 0.10 0.02 0.03 0.04 0.00 0.12 0.12
-7.8: 0.31 0.14 0.02 0.04 0.05 0.00 0.15 0.15
-7.6: 0.40 0.18 0.02 0.05 0.08 0.00 0.20 0.20
-7.4: 0.39 0.18 0.01 0.04 0.08 0.01 0.19 0.19
-7.2: 0.45 0.21 0.01 0.04 0.09 0.01 0.23 0.23
-7.0: 0.49 0.22 0.01 0.03 0.10 0.01 0.25 0.25
-6.8: 0.55 0.25 0.01 0.04 0.10 0.01 0.27 0.27
-6.6: 0.54 0.25 0.01 0.04 0.10 0.01 0.27 0.27
-6.4: 0.59 0.28 0.01 0.04 0.10 0.01 0.30 0.30
-6.2: 0.61 0.29 0.01 0.04 0.10 0.01 0.30 0.30
-6.0: 0.62 0.30 0.01 0.04 0.09 0.01 0.31 0.31
-5.8: 0.59 0.29 0.01 0.03 0.08 0.01 0.30 0.30
-5.6: 0.58 0.29 0.00 0.03 0.08 0.01 0.29 0.29
-5.4: 0.54 0.27 0.00 0.02 0.07 0.01 0.27 0.27
-5.2: 0.53 0.28 0.00 0.02 0.06 0.01 0.27 0.27
-5.0: 0.55 0.29 0.00 0.02 0.06 0.01 0.27 0.27
-4.8: 0.55 0.29 0.00 0.02 0.06 0.01 0.27 0.27
-4.6: 0.61 0.33 0.00 0.01 0.07 0.01 0.30 0.30
-4.4: 0.66 0.37 0.00 0.01 0.07 0.01 0.33 0.33
-4.2: 0.64 0.38 0.00 0.01 0.06 0.01 0.32 0.32
-4.0: 0.70 0.42 0.00 0.01 0.05 0.01 0.35 0.35
-3.8: 0.74 0.46 0.00 0.01 0.05 0.01 0.37 0.37
-3.6: 0.74 0.47 0.00 0.01 0.05 0.01 0.37 0.37
-3.4: 0.75 0.48 0.00 0.01 0.05 0.01 0.37 0.37
-3.2: 0.74 0.48 0.00 0.01 0.05 0.01 0.37 0.37
-3.0: 0.68 0.44 0.00 0.01 0.05 0.01 0.34 0.34
-2.8: 0.60 0.38 0.00 0.01 0.06 0.01 0.30 0.30
-2.6: 0.53 0.32 0.00 0.01 0.06 0.01 0.27 0.26
-2.4: 0.39 0.21 0.00 0.00 0.06 0.01 0.20 0.20
-2.2: 0.32 0.16 0.00 0.01 0.06 0.01 0.16 0.16
-2.0: 0.33 0.17 0.00 0.01 0.06 0.01 0.17 0.17
-1.8: 0.18 0.09 0.00 0.00 0.03 0.00 0.09 0.09
-1.6: 0.10 0.02 0.00 0.00 0.06 0.00 0.05 0.05
-1.4: 0.42 0.08 0.00 0.01 0.26 0.01 0.21 0.21
-1.2: 0.66 0.14 0.00 0.01 0.40 0.01 0.33 0.33
-1.0: 0.63 0.15 0.00 0.01 0.37 0.01 0.32 0.32
-0.8: 0.63 0.16 0.00 0.01 0.35 0.01 0.31 0.32
-0.6: 0.54 0.15 0.00 0.01 0.29 0.01 0.27 0.27
-0.4: 0.36 0.10 0.00 0.00 0.19 0.01 0.18 0.18
-0.2: 0.29 0.09 0.00 0.00 0.14 0.01 0.14 0.15
0.0: 0.26 0.08 0.00 0.00 0.12 0.01 0.13 0.13
0.2: 0.25 0.08 0.00 0.00 0.12 0.01 0.13 0.12
0.4: 0.20 0.06 0.00 0.00 0.09 0.01 0.10 0.10
0.6: 0.13 0.04 0.00 0.00 0.06 0.00 0.07 0.06
0.8: 0.04 0.01 0.00 0.00 0.02 0.00 0.02 0.02
1.0: 0.05 0.01 0.00 0.00 0.01 0.01 0.03 0.03
1.2: 0.19 0.04 0.00 0.00 0.04 0.03 0.10 0.09
1.4: 0.19 0.04 0.00 0.01 0.07 0.01 0.09 0.09
1.6: 0.07 0.02 0.00 0.00 0.03 0.00 0.04 0.03
2.0: 0.06 0.01 0.00 0.00 0.02 0.00 0.03 0.03
2.2: 0.20 0.03 0.01 0.01 0.08 0.02 0.10 0.10
2.4: 0.24 0.04 0.01 0.01 0.09 0.02 0.12 0.12
2.6: 0.31 0.06 0.01 0.01 0.12 0.03 0.16 0.16
2.8: 0.33 0.06 0.01 0.01 0.14 0.02 0.17 0.17
3.0: 0.38 0.08 0.01 0.01 0.16 0.03 0.19 0.19
3.2: 0.35 0.08 0.01 0.01 0.15 0.02 0.17 0.17
3.4: 0.31 0.07 0.01 0.01 0.13 0.02 0.16 0.16
3.6: 0.29 0.07 0.01 0.01 0.11 0.03 0.15 0.15
3.8: 0.29 0.07 0.01 0.01 0.09 0.03 0.15 0.15
4.0: 0.28 0.07 0.01 0.01 0.08 0.04 0.14 0.14
4.2: 0.24 0.06 0.02 0.01 0.06 0.03 0.12 0.12
4.4: 0.26 0.06 0.03 0.01 0.06 0.04 0.13 0.13
4.6: 0.29 0.07 0.04 0.01 0.06 0.05 0.14 0.14
4.8: 0.24 0.06 0.03 0.01 0.04 0.04 0.12 0.12
5.0: 0.27 0.07 0.04 0.01 0.05 0.05 0.14 0.14
5.2: 0.34 0.09 0.05 0.01 0.06 0.06 0.17 0.17
5.4: 0.34 0.08 0.07 0.01 0.05 0.06 0.17 0.17
5.6: 0.30 0.07 0.08 0.01 0.03 0.06 0.15 0.15
5.8: 0.29 0.07 0.08 0.01 0.02 0.06 0.14 0.14
6.0: 0.32 0.07 0.10 0.01 0.02 0.07 0.16 0.16
6.2: 0.35 0.08 0.14 0.01 0.02 0.08 0.17 0.17
6.4: 0.31 0.07 0.12 0.01 0.01 0.07 0.16 0.16
6.6: 0.23 0.04 0.06 0.01 0.01 0.06 0.11 0.11
6.8: 0.25 0.05 0.06 0.01 0.01 0.07 0.13 0.13
7.0: 0.23 0.04 0.07 0.01 0.01 0.06 0.12 0.12
7.2: 0.19 0.03 0.04 0.01 0.00 0.05 0.10 0.10
7.4: 0.22 0.04 0.04 0.01 0.00 0.05 0.11 0.11
7.6: 0.25 0.04 0.05 0.01 0.01 0.05 0.12 0.12
7.8: 0.24 0.04 0.06 0.02 0.01 0.04 0.12 0.12
8.0: 0.24 0.04 0.06 0.02 0.00 0.04 0.12 0.12
8.2: 0.28 0.05 0.08 0.03 0.01 0.05 0.14 0.14
8.4: 0.28 0.05 0.09 0.04 0.01 0.05 0.14 0.14
8.6: 0.27 0.04 0.07 0.05 0.01 0.04 0.13 0.13
8.8: 0.28 0.04 0.06 0.05 0.00 0.03 0.14 0.14
9.0: 0.31 0.05 0.07 0.06 0.00 0.03 0.16 0.16
9.2: 0.34 0.05 0.11 0.07 0.01 0.03 0.17 0.17
9.4: 0.33 0.05 0.14 0.07 0.00 0.03 0.16 0.16

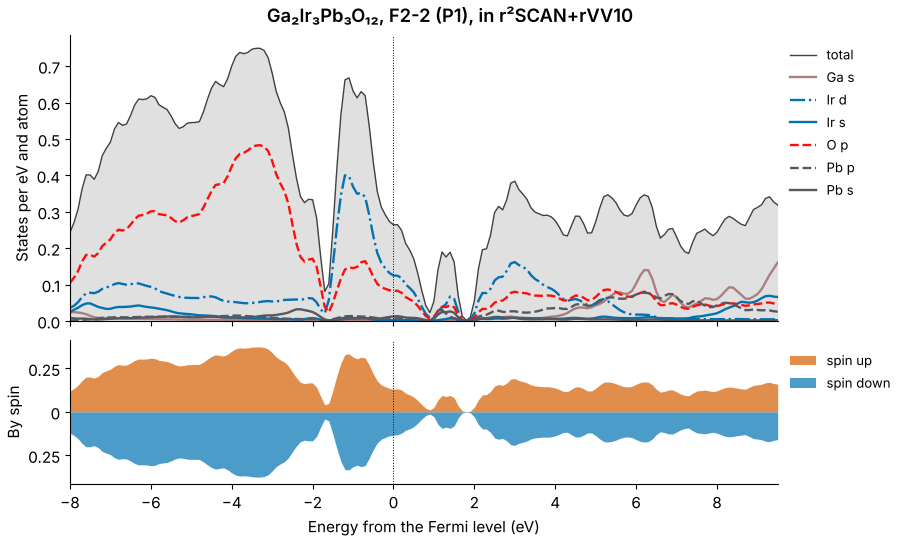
Density of states of F2-2, smeared by 0.1 eV. It is a metal. No bands along a path were calculated for this cell of 40 atoms.

F3-1, one ordering of polymorph F3, has 20 atoms in the cell that was calculated.
Its relaxation, from the learned potential's structure, with the volume in Å³/atom, the pressure in GPa, the largest force in eV/Å and the energy in meV/atom above the last step's:
12.608 +1.67 0.407 +1.93
12.663 -0.01 0.054 +0.05
12.670 -0.01 0.014 0.00
Relaxed:
Cm; a 12.294, b 3.181, c 13.295, α 90.0, β 102.9, γ 90.0
Ga 2a 0.352 0.000 0.118
Ga 2a 0.433 0.500 0.917
Ir 2a 0.374 0.000 0.681
Ir 2a 0.050 0.000 0.304
Ir 2a 0.110 0.500 0.086
Pb 2a 0.172 0.000 0.832
Pb 2a 0.131 0.500 0.547
Pb 2a 0.331 0.000 0.384
O 2a 0.460 0.500 0.655
O 2a 0.282 0.500 0.918
O 2a 0.099 0.000 0.987
O 2a 0.281 0.500 0.134
O 2a 0.454 0.000 0.247
O 2a 0.275 0.000 0.540
O 2a 0.284 0.500 0.707
O 2a 0.452 0.000 0.833
O 2a 0.446 0.000 0.028
O 2a 0.110 0.000 0.179
O 2a 0.141 0.500 0.367
O 2a 0.479 0.500 0.424
Ga has 4 or 6 O at 1.83–2.15 Å; Ir has 6 O at 1.97–2.06 Å; Pb has 3 or 6 O at 2.24–2.79 Å (uncounted ones from 2.85).
By those neighbours, the Ga polyhedra share corners and edges with one another and form chains; the Ir polyhedra share corners and edges with one another and form chains; the Pb polyhedra share corners and edges with one another and form chains and sheets. All the bonds between cations and anions together form a three-dimensional network.

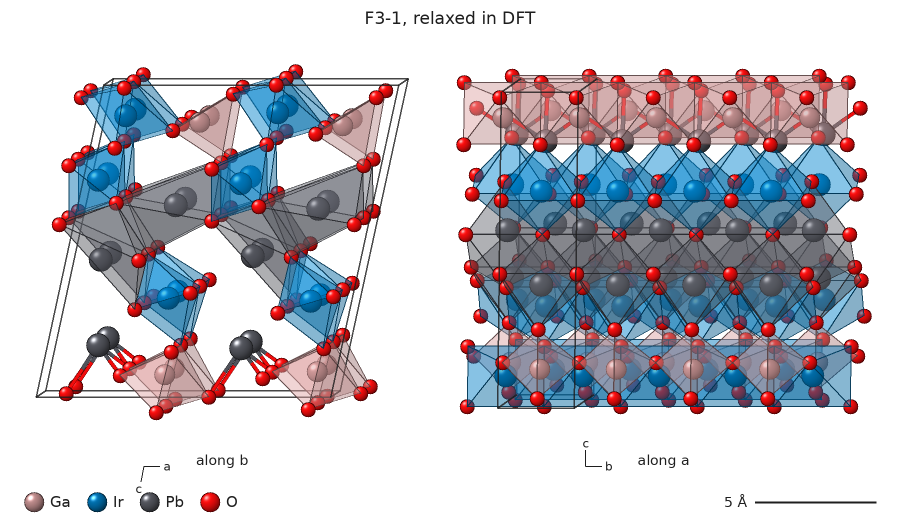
F3-1, relaxed in DFT, seen along b (left) and along a (right), with its conventional cell outlined. Polyhedra are drawn round Ga, Ir and Pb where four to nine neighbours enclose it.

Volume 12.67 Å³/atom. Energy +19.3 meV/atom above DFT's lowest, where the learned potential had +14.4 above its own lowest of these.
On the final k-mesh, 11×6×3, the largest force is 0.024 eV/Å.
It is a metal, with 0.222 states per eV and atom at the Fermi level (0.138 up and 0.085 down), whose weight in the atoms' spheres is 56% Ir d, 35% O p and 4% Pb s.
The net moment's size is 1.50 μB for the 20 atoms, with O 0.00 to 0.18 and Ir 0.27 to 0.37 in the atoms' spheres.
The relaxation and the bands in r²SCAN+rVV10 took 6292 s on 16 CPU cores (AMD EPYC).
The bands nearest the Fermi level, in eV from it, for the up spin:
Γ: -1.69 -1.29 -1.29 -1.12 -1.00 -0.95 -0.78 -0.21 0.26 1.89 2.22 3.13 3.31 3.86 3.92 4.16
C: -1.77 -1.65 -1.56 -1.34 -1.12 -1.04 -0.37 -0.14 0.30 1.03 2.01 2.33 2.47 2.71 3.28 3.38
C_2: -1.77 -1.65 -1.56 -1.34 -1.12 -1.04 -0.37 -0.14 0.30 1.03 2.01 2.33 2.47 2.71 3.28 3.38
Y_2: -1.45 -1.32 -1.16 -1.07 -1.06 -0.89 -0.69 -0.07 0.13 1.97 2.63 2.94 3.18 3.61 3.86 3.96
M_2: -1.54 -1.26 -1.15 -1.09 -1.08 -0.90 -0.59 -0.10 0.14 1.97 2.68 2.89 3.40 3.43 3.80 3.96
D: -1.77 -1.67 -1.57 -1.35 -1.17 -0.98 -0.38 -0.16 0.32 1.00 1.96 2.34 2.48 2.72 3.28 3.38
D_2: -1.77 -1.67 -1.57 -1.35 -1.17 -0.98 -0.38 -0.16 0.32 1.00 1.96 2.34 2.48 2.72 3.28 3.38
A: -1.68 -1.29 -1.29 -1.12 -1.01 -0.94 -0.79 -0.18 0.26 1.89 2.18 3.28 3.37 3.76 3.92 4.05
L_2: -1.75 -1.73 -1.65 -1.37 -1.22 -1.05 -0.36 -0.16 0.33 0.95 1.91 2.33 2.46 2.75 3.20 3.39
V_2: -1.73 -1.72 -1.62 -1.37 -1.21 -1.08 -0.37 -0.13 0.32 0.95 1.95 2.33 2.45 2.71 3.21 3.40
0.5 of the way from Γ to C: -1.27 -1.19 -0.97 -0.90 -0.80 -0.60 -0.38 -0.22 -0.08 2.27 2.58 2.90 3.11 3.18 3.43 3.68
0.5 of the way from C_2 to Y_2: -1.29 -1.03 -0.98 -0.74 -0.66 -0.55 -0.40 -0.30 -0.09 2.56 2.64 2.81 2.98 3.49 3.73 4.06
0.5 of the way from Y_2 to Γ: -1.66 -1.30 -1.19 -1.13 -1.03 -0.92 -0.69 -0.15 0.23 2.02 2.44 2.75 3.39 3.81 3.94 4.16
0.5 of the way from Γ to M_2: -1.66 -1.31 -1.18 -1.13 -1.04 -0.93 -0.70 -0.14 0.25 1.93 2.50 2.92 3.27 3.85 3.94 4.14
0.5 of the way from M_2 to D: -1.20 -1.11 -1.01 -0.76 -0.59 -0.56 -0.41 -0.26 -0.13 2.52 2.67 2.75 3.13 3.41 3.66 4.06
0.5 of the way from D_2 to A: -1.32 -1.17 -0.98 -0.93 -0.82 -0.55 -0.40 -0.23 -0.06 2.19 2.62 2.93 3.05 3.28 3.50 3.65
0.5 of the way from A to Γ: -1.69 -1.29 -1.29 -1.12 -1.00 -0.95 -0.78 -0.20 0.26 1.90 2.20 3.23 3.30 3.83 3.92 4.15
0.5 of the way from L_2 to Γ: -1.24 -1.15 -1.00 -0.88 -0.77 -0.56 -0.39 -0.27 -0.04 2.29 2.56 2.96 3.11 3.30 3.49 3.85
0.5 of the way from Γ to V_2: -1.24 -1.17 -1.01 -0.88 -0.76 -0.56 -0.37 -0.26 -0.05 2.27 2.63 2.91 3.16 3.26 3.48 3.89
The bands nearest the Fermi level, in eV from it, for the down spin:
Γ: -1.82 -1.59 -1.17 -0.90 -0.88 -0.85 -0.68 -0.46 0.37 0.77 1.95 2.31 3.20 3.39 3.92 4.07
C: -1.76 -1.56 -1.45 -1.26 -1.19 -0.88 -0.70 0.14 0.31 0.69 1.12 2.09 2.41 2.61 2.86 3.39
C_2: -1.76 -1.56 -1.45 -1.26 -1.19 -0.88 -0.70 0.14 0.31 0.69 1.12 2.09 2.41 2.61 2.86 3.39
Y_2: -1.58 -1.35 -1.21 -0.96 -0.89 -0.75 -0.60 -0.35 0.45 0.70 2.05 2.71 2.98 3.27 3.69 3.93
M_2: -1.51 -1.45 -1.14 -0.97 -0.88 -0.76 -0.60 -0.29 0.44 0.70 2.05 2.74 2.96 3.47 3.50 3.87
D: -1.75 -1.57 -1.45 -1.27 -1.20 -0.93 -0.64 0.13 0.28 0.71 1.09 2.04 2.41 2.63 2.87 3.39
D_2: -1.75 -1.57 -1.45 -1.27 -1.20 -0.93 -0.64 0.13 0.28 0.71 1.09 2.04 2.41 2.63 2.87 3.39
A: -1.82 -1.57 -1.17 -0.91 -0.89 -0.86 -0.67 -0.47 0.39 0.78 1.96 2.27 3.35 3.44 3.80 4.07
L_2: -1.61 -1.56 -1.53 -1.37 -1.25 -0.97 -0.72 0.15 0.28 0.71 1.06 2.00 2.40 2.61 2.89 3.32
V_2: -1.61 -1.57 -1.53 -1.36 -1.25 -0.95 -0.75 0.13 0.32 0.70 1.05 2.04 2.39 2.60 2.86 3.33
0.5 of the way from Γ to C: -1.70 -0.98 -0.93 -0.83 -0.66 -0.58 -0.34 -0.10 0.31 0.44 2.38 2.71 3.02 3.20 3.27 3.49
0.5 of the way from C_2 to Y_2: -1.70 -0.94 -0.88 -0.75 -0.54 -0.37 -0.32 -0.15 0.26 0.39 2.69 2.76 2.89 3.09 3.59 3.83
0.5 of the way from Y_2 to Γ: -1.72 -1.55 -1.19 -0.92 -0.88 -0.81 -0.64 -0.38 0.41 0.76 2.10 2.52 2.81 3.45 3.88 4.09
0.5 of the way from Γ to M_2: -1.71 -1.56 -1.20 -0.93 -0.87 -0.82 -0.65 -0.38 0.41 0.77 2.01 2.58 2.99 3.33 3.92 4.09
0.5 of the way from M_2 to D: -1.73 -0.94 -0.89 -0.72 -0.56 -0.37 -0.28 -0.19 0.29 0.35 2.64 2.77 2.88 3.21 3.53 3.75
0.5 of the way from D_2 to A: -1.63 -0.99 -0.92 -0.80 -0.70 -0.63 -0.31 -0.10 0.28 0.46 2.30 2.75 3.02 3.17 3.36 3.60
0.5 of the way from A to Γ: -1.82 -1.58 -1.17 -0.91 -0.89 -0.86 -0.68 -0.47 0.38 0.78 1.96 2.28 3.30 3.37 3.88 4.07
0.5 of the way from L_2 to Γ: -1.72 -0.95 -0.87 -0.83 -0.66 -0.55 -0.29 -0.13 0.26 0.47 2.40 2.67 3.07 3.22 3.38 3.59
0.5 of the way from Γ to V_2: -1.72 -0.92 -0.89 -0.84 -0.67 -0.54 -0.31 -0.11 0.27 0.46 2.38 2.75 3.02 3.25 3.36 3.56
The density of states per eV and atom, smeared by 0.1 eV, against the energy in eV from the Fermi level. An orbital's share counts only what lies in the atoms' spheres. Energies with no states are left out. Columns: total, O p, Ga s, Ir s, Ir d, Pb p, up, down.
-8.0: 0.29 0.11 0.01 0.04 0.04 0.00 0.15 0.14
-7.8: 0.24 0.10 0.01 0.03 0.03 0.00 0.13 0.12
-7.6: 0.42 0.19 0.01 0.05 0.08 0.00 0.22 0.20
-7.4: 0.47 0.21 0.01 0.04 0.11 0.00 0.25 0.22
-7.2: 0.56 0.25 0.01 0.04 0.14 0.00 0.28 0.28
-7.0: 0.62 0.28 0.01 0.06 0.13 0.01 0.31 0.30
-6.8: 0.59 0.27 0.01 0.06 0.11 0.01 0.29 0.29
-6.6: 0.52 0.24 0.00 0.05 0.10 0.01 0.27 0.25
-6.4: 0.43 0.20 0.01 0.03 0.08 0.01 0.20 0.23
-6.2: 0.48 0.23 0.01 0.04 0.08 0.01 0.26 0.22
-6.0: 0.55 0.26 0.01 0.03 0.09 0.01 0.28 0.27
-5.8: 0.57 0.27 0.01 0.04 0.09 0.01 0.28 0.29
-5.6: 0.57 0.28 0.01 0.03 0.08 0.01 0.29 0.29
-5.4: 0.63 0.32 0.01 0.03 0.08 0.01 0.32 0.31
-5.2: 0.61 0.32 0.01 0.03 0.07 0.01 0.30 0.31
-5.0: 0.59 0.31 0.00 0.03 0.07 0.01 0.30 0.29
-4.8: 0.58 0.31 0.00 0.02 0.07 0.01 0.29 0.29
-4.6: 0.57 0.32 0.00 0.01 0.06 0.01 0.29 0.29
-4.4: 0.61 0.35 0.00 0.01 0.06 0.01 0.30 0.31
-4.2: 0.63 0.37 0.00 0.01 0.06 0.01 0.32 0.32
-4.0: 0.61 0.37 0.00 0.01 0.05 0.01 0.32 0.29
-3.8: 0.73 0.45 0.00 0.01 0.05 0.02 0.38 0.35
-3.6: 0.72 0.45 0.00 0.01 0.05 0.02 0.35 0.37
-3.4: 0.67 0.42 0.00 0.00 0.04 0.01 0.33 0.33
-3.2: 0.71 0.46 0.00 0.00 0.04 0.01 0.35 0.36
-3.0: 0.61 0.40 0.00 0.00 0.03 0.01 0.30 0.31
-2.8: 0.59 0.38 0.00 0.00 0.04 0.01 0.29 0.30
-2.6: 0.50 0.32 0.00 0.00 0.03 0.01 0.27 0.23
-2.4: 0.51 0.31 0.00 0.00 0.04 0.01 0.26 0.24
-2.2: 0.48 0.29 0.00 0.00 0.03 0.01 0.19 0.29
-2.0: 0.28 0.16 0.00 0.00 0.03 0.01 0.12 0.15
-1.8: 0.37 0.16 0.00 0.00 0.08 0.01 0.21 0.16
-1.6: 0.32 0.10 0.00 0.01 0.13 0.01 0.15 0.16
-1.4: 0.34 0.07 0.00 0.01 0.21 0.00 0.21 0.12
-1.2: 0.55 0.11 0.00 0.02 0.34 0.01 0.35 0.19
-1.0: 0.71 0.16 0.00 0.02 0.43 0.01 0.39 0.31
-0.8: 0.64 0.15 0.00 0.02 0.38 0.01 0.27 0.37
-0.6: 0.47 0.12 0.00 0.01 0.27 0.01 0.18 0.28
-0.4: 0.42 0.11 0.00 0.01 0.23 0.01 0.20 0.21
-0.2: 0.32 0.10 0.00 0.00 0.17 0.01 0.21 0.11
0.0: 0.19 0.06 0.00 0.00 0.09 0.01 0.12 0.07
0.2: 0.25 0.08 0.00 0.00 0.12 0.01 0.10 0.15
0.4: 0.23 0.07 0.00 0.00 0.12 0.00 0.03 0.20
0.6: 0.12 0.04 0.00 0.00 0.06 0.00 0.00 0.12
0.8: 0.06 0.02 0.00 0.00 0.03 0.00 0.00 0.06
1.0: 0.04 0.01 0.00 0.00 0.01 0.01 0.03 0.02
1.2: 0.05 0.01 0.00 0.00 0.01 0.01 0.02 0.03
1.8: 0.05 0.01 0.00 0.00 0.01 0.01 0.03 0.01
2.0: 0.18 0.03 0.01 0.00 0.03 0.04 0.10 0.08
2.2: 0.19 0.03 0.01 0.00 0.06 0.02 0.11 0.08
2.4: 0.34 0.05 0.01 0.00 0.13 0.04 0.19 0.15
2.6: 0.39 0.06 0.01 0.00 0.16 0.04 0.19 0.20
2.8: 0.33 0.06 0.01 0.00 0.12 0.04 0.15 0.18
3.0: 0.31 0.06 0.01 0.00 0.11 0.03 0.15 0.16
3.2: 0.31 0.06 0.01 0.00 0.12 0.03 0.16 0.15
3.4: 0.40 0.09 0.02 0.01 0.15 0.04 0.21 0.20
3.6: 0.39 0.09 0.02 0.01 0.14 0.04 0.18 0.20
3.8: 0.35 0.09 0.02 0.01 0.13 0.03 0.18 0.16
4.0: 0.44 0.12 0.02 0.01 0.16 0.04 0.22 0.22
4.2: 0.39 0.11 0.02 0.01 0.13 0.04 0.18 0.21
4.4: 0.26 0.07 0.02 0.01 0.06 0.04 0.11 0.15
4.6: 0.18 0.05 0.02 0.00 0.04 0.03 0.10 0.08
4.8: 0.37 0.10 0.05 0.00 0.06 0.07 0.19 0.18
5.0: 0.29 0.07 0.05 0.00 0.04 0.06 0.14 0.15
5.2: 0.38 0.09 0.07 0.01 0.04 0.08 0.19 0.19
5.4: 0.31 0.07 0.08 0.01 0.02 0.07 0.15 0.16
5.6: 0.31 0.07 0.10 0.01 0.02 0.08 0.16 0.15
5.8: 0.30 0.06 0.09 0.01 0.01 0.08 0.15 0.15
6.0: 0.31 0.07 0.10 0.00 0.01 0.08 0.16 0.15
6.2: 0.31 0.07 0.13 0.01 0.01 0.07 0.15 0.16
6.4: 0.30 0.06 0.03 0.01 0.01 0.10 0.15 0.15
6.6: 0.23 0.05 0.03 0.01 0.01 0.07 0.12 0.12
6.8: 0.31 0.06 0.06 0.01 0.01 0.09 0.16 0.15
7.0: 0.25 0.05 0.12 0.00 0.00 0.07 0.11 0.14
7.2: 0.15 0.03 1.15 0.01 0.00 0.02 0.07 0.08
7.4: 0.24 0.04 2.00 0.01 0.00 0.02 0.11 0.13
7.6: 0.16 0.02 1.25 0.01 0.00 0.04 0.07 0.09
7.8: 0.17 0.02 1.37 0.02 0.00 0.04 0.09 0.08
8.0: 0.17 0.02 1.59 0.03 0.00 0.02 0.09 0.08
8.2: 0.16 0.02 0.85 0.04 0.00 0.01 0.09 0.07
8.4: 0.23 0.03 0.59 0.07 0.00 0.02 0.11 0.11
8.6: 0.27 0.04 0.64 0.06 0.00 0.04 0.14 0.13
8.8: 0.23 0.03 0.51 0.05 0.00 0.03 0.12 0.11
9.0: 0.24 0.03 0.31 0.05 0.00 0.02 0.12 0.12
9.2: 0.33 0.05 0.33 0.06 0.00 0.03 0.17 0.16

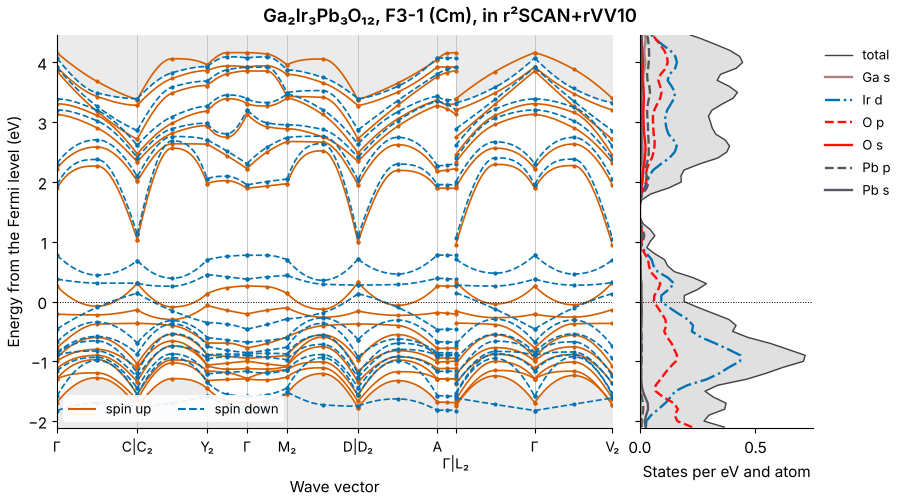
Bands and density of states of F3-1, in its cell of 20 atoms. It is a metal. Dots are calculated levels and lines join them in order of energy; only 16 bands round the Fermi level were kept for each spin, and any others lie in the grey areas.

F3-2, an ordering of polymorph F3, has 60 atoms in the cell that was calculated.
Its relaxation, from the learned potential's structure, with the volume in Å³/atom, the pressure in GPa, the largest force in eV/Å and the energy in meV/atom above the last step's:
12.608 +1.63 0.413 +1.96
12.669 -0.03 0.087 +0.09
12.678 -0.01 0.043 +0.02
12.674 +0.18 0.011 0.00
12.690 -0.19 0.025 +0.01
12.674 -0.03 0.014 0.00
Relaxed:
P1; a 7.783, b 7.798, c 13.287, α 79.7, β 79.7, γ 75.5
Ga 0.684 0.020 0.883
Ga 0.935 0.938 0.080
Ga 0.351 0.352 0.882
Ga 0.606 0.264 0.083
Ga 0.280 0.951 0.913
Ga 0.019 0.686 0.883
Ir 0.707 0.041 0.320
Ir 0.383 0.716 0.697
Ir 0.611 0.614 0.913
Ir 0.372 0.374 0.318
Ir 0.048 0.050 0.696
Ir 0.273 0.607 0.074
Ir 0.040 0.706 0.318
Ir 0.716 0.383 0.697
Ir 0.946 0.276 0.914
Pb 0.509 0.841 0.170
Pb 0.630 0.632 0.454
Pb 0.662 0.998 0.617
Pb 0.171 0.168 0.170
Pb 0.296 0.965 0.453
Pb 0.330 0.331 0.616
Pb 0.836 0.506 0.170
Pb 0.963 0.298 0.453
Pb 0.996 0.664 0.616
O 0.961 0.960 0.344
O 0.786 0.783 0.082
O 0.438 0.778 0.012
O 0.782 0.783 0.866
O 0.786 0.121 0.754
O 0.608 0.942 0.461
O 0.781 0.783 0.294
O 0.787 0.118 0.168
O 0.781 0.111 0.972
O 0.446 0.785 0.819
O 0.640 0.642 0.634
O 0.977 0.978 0.577
O 0.627 0.294 0.343
O 0.450 0.118 0.084
O 0.103 0.097 0.013
O 0.444 0.113 0.873
O 0.453 0.453 0.754
O 0.275 0.275 0.460
O 0.449 0.115 0.294
O 0.445 0.449 0.167
O 0.444 0.448 0.973
O 0.115 0.111 0.820
O 0.307 0.974 0.633
O 0.645 0.313 0.576
O 0.291 0.625 0.343
O 0.114 0.446 0.083
O 0.765 0.431 0.014
O 0.114 0.449 0.868
O 0.120 0.787 0.754
O 0.940 0.609 0.460
O 0.114 0.447 0.294
O 0.116 0.782 0.167
O 0.118 0.779 0.971
O 0.777 0.443 0.822
O 0.974 0.307 0.633
O 0.310 0.644 0.577
Ga has 4 or 6 O at 1.84–2.19 Å; Ir has 6 O at 1.95–2.07 Å; Pb has 3 to 6 O at 2.23–2.79 Å (uncounted ones from 2.79).
By those neighbours, the Ga polyhedra share corners and edges with one another and form sheets; the Ir polyhedra share corners and edges with one another and form chains; the Pb polyhedra share corners and edges with one another and form chains and sheets. All the bonds between cations and anions together form a three-dimensional network.

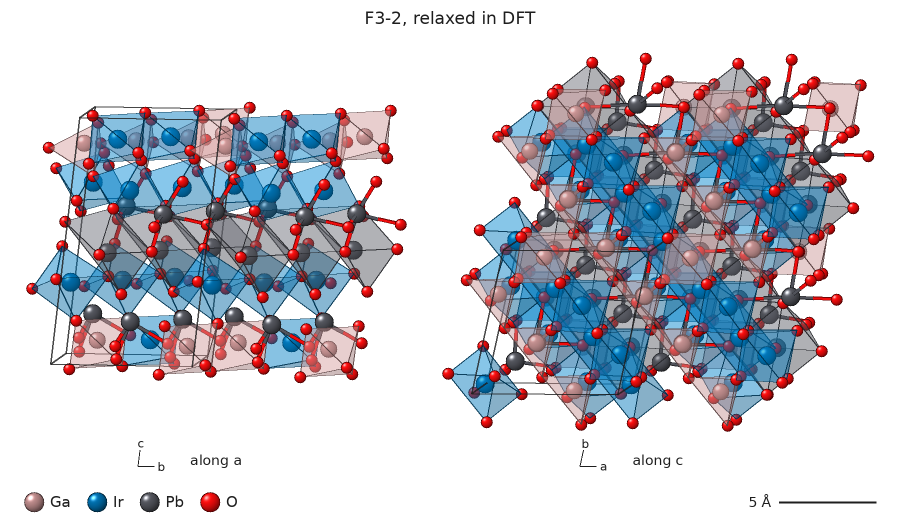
F3-2, relaxed in DFT, seen along a (left) and along c (right), with its conventional cell outlined. Polyhedra are drawn round Ga, Ir and Pb where four to nine neighbours enclose it.

Volume 12.67 Å³/atom. Energy +23.4 meV/atom above DFT's lowest, where the learned potential had +17.6 above its own lowest of these.
On the final k-mesh, 5×5×3, the largest force is 0.020 eV/Å.
It is a metal, with 0.242 states per eV and atom at the Fermi level (0.147 up and 0.095 down), whose weight in the atoms' spheres is 57% Ir d, 34% O p and 3% Pb s.
The net moment's size is 0.20 μB for the 60 atoms, with O -0.14 to 0.20 and Ir -0.49 to 0.57 in the atoms' spheres.
The relaxation and the bands in r²SCAN+rVV10 took 32943 s on 16 CPU cores (AMD EPYC), not counting earlier runs of it.
The density of states per eV and atom, smeared by 0.1 eV, against the energy in eV from the Fermi level. An orbital's share counts only what lies in the atoms' spheres. Energies with no states are left out. Columns: total, O p, Ga s, Ir s, Ir d, Pb p, up, down.
-8.0: 0.21 0.08 0.01 0.02 0.03 0.00 0.11 0.10
-7.8: 0.26 0.11 0.01 0.03 0.04 0.00 0.13 0.13
-7.6: 0.38 0.17 0.01 0.05 0.07 0.00 0.18 0.20
-7.4: 0.50 0.23 0.01 0.05 0.11 0.00 0.25 0.25
-7.2: 0.60 0.27 0.01 0.05 0.14 0.00 0.31 0.29
-7.0: 0.62 0.28 0.01 0.06 0.14 0.01 0.31 0.31
-6.8: 0.55 0.25 0.00 0.06 0.11 0.01 0.28 0.28
-6.6: 0.52 0.24 0.00 0.04 0.10 0.01 0.26 0.26
-6.4: 0.50 0.23 0.00 0.05 0.09 0.01 0.25 0.25
-6.2: 0.53 0.25 0.00 0.04 0.09 0.01 0.27 0.27
-6.0: 0.54 0.26 0.01 0.04 0.09 0.01 0.28 0.27
-5.8: 0.57 0.28 0.01 0.04 0.09 0.01 0.29 0.28
-5.6: 0.61 0.30 0.01 0.03 0.09 0.01 0.30 0.31
-5.4: 0.61 0.31 0.00 0.03 0.08 0.01 0.31 0.31
-5.2: 0.59 0.31 0.00 0.03 0.07 0.01 0.29 0.30
-5.0: 0.59 0.31 0.00 0.02 0.07 0.01 0.30 0.29
-4.8: 0.59 0.32 0.00 0.02 0.07 0.01 0.30 0.29
-4.6: 0.61 0.34 0.00 0.01 0.07 0.01 0.30 0.31
-4.4: 0.64 0.37 0.00 0.01 0.06 0.01 0.31 0.33
-4.2: 0.62 0.37 0.00 0.01 0.06 0.01 0.31 0.31
-4.0: 0.65 0.39 0.00 0.01 0.06 0.01 0.32 0.32
-3.8: 0.71 0.43 0.00 0.01 0.05 0.02 0.35 0.36
-3.6: 0.70 0.44 0.00 0.01 0.05 0.01 0.35 0.35
-3.4: 0.73 0.47 0.00 0.01 0.05 0.01 0.36 0.37
-3.2: 0.72 0.47 0.00 0.00 0.04 0.01 0.36 0.36
-3.0: 0.66 0.43 0.00 0.00 0.04 0.01 0.34 0.32
-2.8: 0.56 0.36 0.00 0.00 0.04 0.01 0.29 0.27
-2.6: 0.47 0.29 0.00 0.00 0.04 0.01 0.25 0.22
-2.4: 0.49 0.29 0.00 0.00 0.04 0.01 0.24 0.25
-2.2: 0.40 0.23 0.00 0.00 0.04 0.01 0.19 0.21
-2.0: 0.33 0.18 0.00 0.00 0.04 0.01 0.16 0.17
-1.8: 0.28 0.13 0.00 0.00 0.06 0.01 0.13 0.15
-1.6: 0.24 0.06 0.00 0.01 0.13 0.00 0.11 0.13
-1.4: 0.27 0.06 0.00 0.01 0.16 0.00 0.14 0.13
-1.2: 0.50 0.11 0.00 0.01 0.30 0.01 0.26 0.24
-1.0: 0.75 0.16 0.00 0.02 0.46 0.01 0.39 0.36
-0.8: 0.59 0.14 0.00 0.02 0.35 0.01 0.29 0.31
-0.6: 0.47 0.12 0.00 0.01 0.27 0.01 0.22 0.25
-0.4: 0.45 0.12 0.00 0.01 0.25 0.01 0.20 0.25
-0.2: 0.36 0.11 0.00 0.00 0.19 0.01 0.21 0.16
0.0: 0.22 0.07 0.00 0.00 0.11 0.01 0.13 0.09
0.2: 0.22 0.07 0.00 0.00 0.11 0.01 0.15 0.07
0.4: 0.24 0.08 0.00 0.00 0.12 0.01 0.12 0.12
0.6: 0.16 0.05 0.00 0.00 0.08 0.00 0.04 0.11
0.8: 0.05 0.02 0.00 0.00 0.02 0.00 0.00 0.05
1.0: 0.05 0.01 0.00 0.00 0.01 0.01 0.03 0.02
1.2: 0.01 0.00 0.00 0.00 0.00 0.00 0.00 0.01
1.4: 0.03 0.00 0.00 0.00 0.00 0.01 0.02 0.02
1.6: 0.03 0.00 0.00 0.00 0.00 0.01 0.02 0.02
1.8: 0.02 0.00 0.00 0.00 0.00 0.00 0.01 0.01
2.0: 0.16 0.03 0.01 0.00 0.03 0.03 0.08 0.08
2.2: 0.28 0.04 0.02 0.00 0.08 0.04 0.14 0.14
2.4: 0.31 0.05 0.01 0.00 0.11 0.04 0.15 0.15
2.6: 0.35 0.06 0.01 0.00 0.14 0.03 0.17 0.18
2.8: 0.40 0.07 0.01 0.00 0.16 0.04 0.21 0.19
3.0: 0.36 0.07 0.01 0.00 0.14 0.03 0.19 0.17
3.2: 0.34 0.07 0.01 0.00 0.13 0.03 0.17 0.17
3.4: 0.36 0.08 0.02 0.01 0.13 0.04 0.18 0.18
3.6: 0.35 0.08 0.02 0.00 0.13 0.04 0.18 0.18
3.8: 0.34 0.08 0.02 0.00 0.12 0.03 0.17 0.17
4.0: 0.44 0.12 0.02 0.01 0.16 0.04 0.21 0.22
4.2: 0.35 0.09 0.02 0.01 0.11 0.04 0.18 0.17
4.4: 0.26 0.07 0.02 0.01 0.06 0.04 0.13 0.13
4.6: 0.19 0.05 0.02 0.00 0.04 0.03 0.10 0.09
4.8: 0.37 0.09 0.04 0.00 0.06 0.07 0.18 0.18
5.0: 0.34 0.08 0.06 0.00 0.05 0.07 0.16 0.17
5.2: 0.37 0.09 0.07 0.01 0.04 0.09 0.18 0.19
5.4: 0.28 0.07 0.10 0.01 0.02 0.06 0.14 0.14
5.6: 0.32 0.07 0.13 0.01 0.02 0.07 0.16 0.16
5.8: 0.34 0.08 0.13 0.01 0.02 0.08 0.17 0.17
6.0: 0.28 0.07 0.14 0.01 0.01 0.06 0.14 0.14
6.2: 0.20 0.04 0.05 0.00 0.01 0.05 0.10 0.10
6.4: 0.31 0.06 0.04 0.01 0.01 0.10 0.15 0.15
6.6: 0.30 0.06 0.06 0.01 0.01 0.10 0.15 0.15
6.8: 0.33 0.06 0.10 0.01 0.01 0.10 0.16 0.16
7.0: 0.30 0.05 1.90 0.01 0.01 0.07 0.15 0.15
7.2: 0.31 0.04 5.09 0.01 0.01 0.03 0.15 0.16
7.4: 0.22 0.03 2.99 0.01 0.00 0.01 0.11 0.11
7.6: 0.14 0.01 1.76 0.01 0.00 0.02 0.07 0.07
7.8: 0.15 0.02 1.31 0.02 0.00 0.02 0.08 0.07
8.0: 0.16 0.02 0.72 0.03 0.00 0.03 0.08 0.08
8.2: 0.24 0.03 0.59 0.04 0.00 0.03 0.12 0.12
8.4: 0.25 0.04 0.45 0.06 0.00 0.03 0.13 0.12
8.6: 0.22 0.03 0.35 0.06 0.00 0.02 0.11 0.11
8.8: 0.23 0.03 0.31 0.05 0.00 0.02 0.11 0.11
9.0: 0.26 0.04 0.20 0.05 0.00 0.03 0.13 0.13
9.2: 0.28 0.04 0.19 0.06 0.00 0.03 0.14 0.14
9.4: 0.25 0.04 0.15 0.07 0.00 0.02 0.13 0.12
9.6: 0.26 0.04 0.12 0.07 0.00 0.02 0.13 0.13

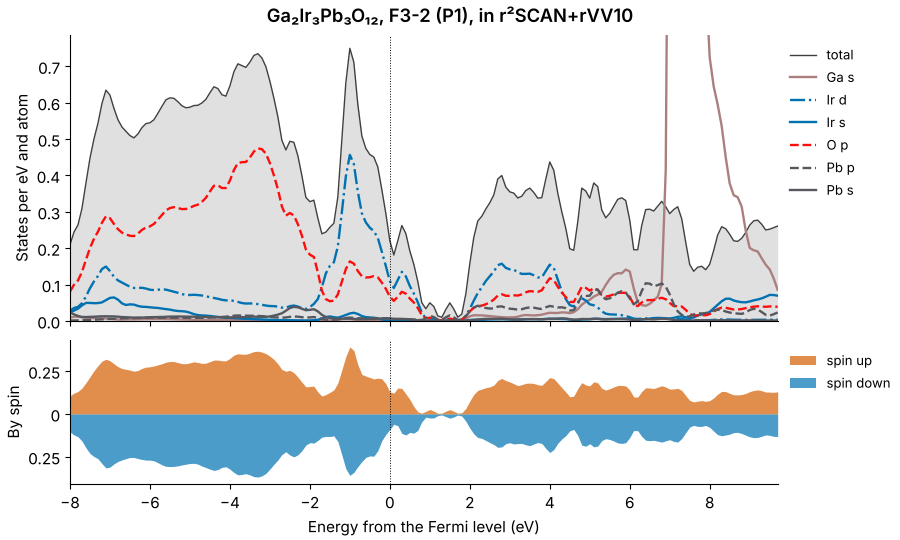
Density of states of F3-2, smeared by 0.1 eV. It is a metal. No bands along a path were calculated for this cell of 60 atoms. The projection on Ga s passes the total in places, and is unreliable there.

S10, an ordered state, has 20 atoms in the cell that was calculated.
Its relaxation, from the learned potential's structure, with the volume in Å³/atom, the pressure in GPa, the largest force in eV/Å and the energy in meV/atom above the last step's:
12.615 +1.83 0.388 +2.02
12.615 +1.83 0.388 +2.02
12.716 +0.01 0.045 +0.06
12.724 -0.04 0.013 0.00
Relaxed:
P1; a 3.175, b 6.440, c 13.089, α 100.4, β 94.2, γ 103.1
Ga 0.351 0.018 0.870
Ga 0.821 0.854 0.078
Ir 0.446 0.966 0.318
Ir 0.600 0.626 0.689
Ir 0.106 0.508 0.910
Pb 0.583 0.365 0.162
Pb 0.971 0.508 0.444
Pb 0.090 0.077 0.587
O 0.876 0.792 0.344
O 0.959 0.152 0.077
O 0.647 0.530 0.010
O 0.919 0.169 0.861
O 0.209 0.821 0.740
O 0.568 0.128 0.464
O 0.020 0.143 0.293
O 0.332 0.821 0.164
O 0.281 0.831 0.964
O 0.583 0.517 0.818
O 0.000 0.445 0.632
O 0.603 0.723 0.553
Ga has 4 or 6 O at 1.86–2.18 Å; Ir has 6 O at 1.95–2.09 Å; Pb has 3 to 6 O at 2.22–2.83 Å (uncounted ones from 2.87).
By those neighbours, the Ga polyhedra share corners and edges with one another and form chains; the Ir polyhedra share corners and edges with one another and form chains; the Pb polyhedra share corners and edges with one another and form chains and sheets. All the bonds between cations and anions together form a three-dimensional network.

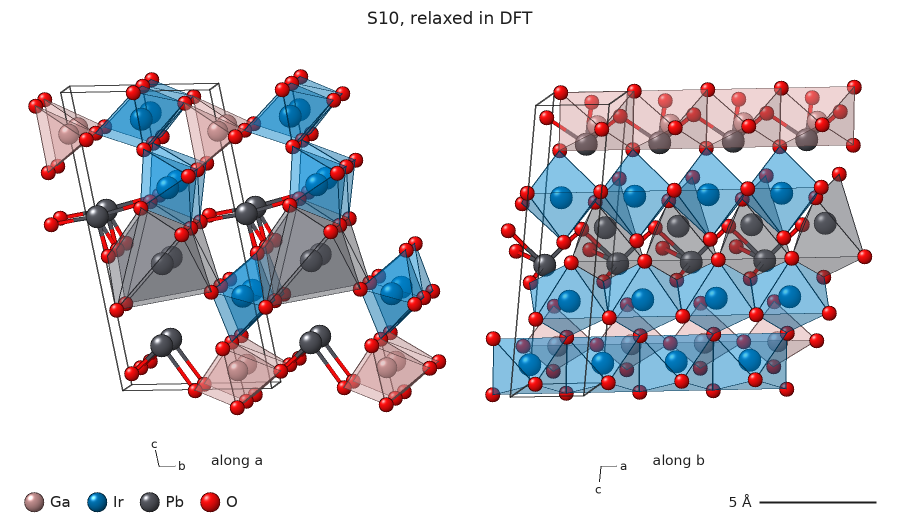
S10, relaxed in DFT, seen along a (left) and along b (right), with its conventional cell outlined. Polyhedra are drawn round Ga, Ir and Pb where four to nine neighbours enclose it.

Volume 12.72 Å³/atom. Energy +20.5 meV/atom above DFT's lowest, where the learned potential had +14.4 above its own lowest of these.
On the final k-mesh, 11×6×3, the largest force is 0.062 eV/Å.
It is a metal, with 0.248 states per eV and atom at the Fermi level (0.153 up and 0.094 down), whose weight in the atoms' spheres is 57% Ir d, 35% O p and 3% Pb s.
The net moment's size is 1.90 μB for the 20 atoms, with O 0.00 to 0.20 and Ir 0.28 to 0.49 in the atoms' spheres.
The relaxation and the bands in r²SCAN+rVV10 took 11346 s on 16 CPU cores (Intel(R) Xeon(R) Processor), not counting earlier runs of it.
The bands nearest the Fermi level, in eV from it, for the up spin:
Γ: -1.62 -1.30 -1.26 -1.21 -1.12 -0.91 -0.74 -0.20 0.06 1.89 2.29 3.02 3.57 3.85 4.04 4.24
X: -1.59 -1.28 -1.25 -1.22 -1.14 -0.91 -0.74 -0.20 0.08 1.83 2.28 3.31 3.62 3.65 4.04 4.07
Y: -1.38 -1.32 -1.26 -1.14 -1.06 -0.87 -0.64 -0.08 0.13 2.25 2.54 2.93 3.20 3.53 3.87 4.04
Z: -1.75 -1.66 -1.50 -1.36 -1.08 -1.02 -0.37 -0.31 0.22 0.80 2.08 2.37 2.56 2.88 3.16 3.27
R_2: -1.76 -1.66 -1.56 -1.36 -1.21 -1.08 -0.39 -0.03 0.13 1.31 2.00 2.31 2.50 2.71 3.14 3.29
T_2: -1.77 -1.64 -1.57 -1.36 -1.27 -1.03 -0.33 -0.03 0.07 1.32 2.01 2.29 2.53 2.70 3.16 3.29
U_2: -1.74 -1.68 -1.50 -1.35 -1.20 -0.93 -0.34 -0.28 0.18 0.82 2.11 2.36 2.52 2.83 3.21 3.26
V_2: -1.40 -1.31 -1.25 -1.15 -1.06 -0.86 -0.58 -0.10 0.14 2.20 2.70 2.85 3.37 3.57 3.60 4.05
0.5 of the way from Γ to X: -1.60 -1.28 -1.27 -1.21 -1.13 -0.91 -0.74 -0.20 0.07 1.86 2.28 3.15 3.57 3.79 4.04 4.19
0.5 of the way from Y to Γ: -1.56 -1.31 -1.24 -1.16 -1.11 -0.90 -0.66 -0.14 0.11 2.14 2.50 2.71 3.50 3.70 4.03 4.15
0.5 of the way from Γ to Z: -1.24 -1.13 -0.97 -0.85 -0.76 -0.61 -0.41 -0.35 -0.14 2.27 2.65 2.76 3.12 3.49 3.59 3.98
0.5 of the way from R_2 to Γ: -1.26 -1.10 -1.01 -0.85 -0.75 -0.61 -0.37 -0.36 -0.11 2.26 2.59 2.78 3.16 3.53 3.75 4.08
0.5 of the way from Γ to T_2: -1.22 -1.15 -0.99 -0.85 -0.73 -0.61 -0.38 -0.35 -0.11 2.29 2.52 2.82 3.19 3.49 3.73 4.07
0.5 of the way from U_2 to Γ: -1.23 -1.16 -0.95 -0.85 -0.77 -0.60 -0.41 -0.37 -0.13 2.31 2.56 2.82 3.11 3.42 3.61 4.09
0.5 of the way from Γ to V_2: -1.54 -1.31 -1.25 -1.16 -1.12 -0.90 -0.69 -0.13 0.13 2.04 2.51 2.98 3.38 3.74 4.00 4.05
The bands nearest the Fermi level, in eV from it, for the down spin:
Γ: -1.77 -1.48 -1.12 -0.99 -0.88 -0.78 -0.54 -0.39 0.49 0.70 1.95 2.39 3.12 3.69 3.94 4.23
X: -1.77 -1.46 -1.09 -1.01 -0.88 -0.79 -0.54 -0.38 0.48 0.72 1.91 2.39 3.42 3.70 3.72 4.15
Y: -1.52 -1.22 -1.15 -1.03 -0.81 -0.69 -0.51 -0.28 0.51 0.83 2.34 2.63 2.98 3.31 3.65 3.94
Z: -1.56 -1.51 -1.41 -1.25 -1.17 -0.86 -0.54 0.10 0.25 0.71 1.02 2.24 2.46 2.71 3.04 3.30
R_2: -1.54 -1.52 -1.47 -1.32 -1.24 -0.91 -0.65 0.27 0.38 0.69 1.45 2.10 2.40 2.66 2.92 3.27
T_2: -1.54 -1.52 -1.44 -1.35 -1.24 -0.95 -0.63 0.33 0.39 0.59 1.48 2.12 2.37 2.69 2.91 3.29
U_2: -1.57 -1.49 -1.43 -1.26 -1.16 -0.94 -0.53 0.12 0.35 0.59 1.06 2.27 2.45 2.67 3.01 3.35
V_2: -1.44 -1.25 -1.13 -1.03 -0.81 -0.69 -0.50 -0.24 0.53 0.83 2.29 2.78 2.94 3.46 3.66 3.70
0.5 of the way from Γ to X: -1.77 -1.47 -1.11 -1.00 -0.88 -0.79 -0.54 -0.39 0.49 0.71 1.93 2.38 3.25 3.67 3.87 4.21
0.5 of the way from Y to Γ: -1.73 -1.41 -1.14 -1.00 -0.82 -0.74 -0.53 -0.31 0.51 0.76 2.22 2.61 2.79 3.58 3.80 4.20
0.5 of the way from Γ to Z: -1.66 -0.90 -0.82 -0.74 -0.60 -0.45 -0.32 0.04 0.20 0.52 2.40 2.79 2.91 3.24 3.59 3.69
0.5 of the way from R_2 to Γ: -1.58 -0.91 -0.80 -0.77 -0.62 -0.45 -0.30 0.07 0.20 0.53 2.39 2.73 2.93 3.30 3.65 3.84
0.5 of the way from Γ to T_2: -1.66 -0.90 -0.82 -0.75 -0.63 -0.42 -0.28 0.05 0.21 0.52 2.42 2.65 2.97 3.34 3.59 3.83
0.5 of the way from U_2 to Γ: -1.67 -0.92 -0.82 -0.71 -0.61 -0.44 -0.31 0.04 0.20 0.52 2.44 2.70 2.96 3.24 3.52 3.72
0.5 of the way from Γ to V_2: -1.72 -1.40 -1.15 -1.01 -0.82 -0.74 -0.53 -0.33 0.52 0.78 2.12 2.62 3.07 3.45 3.84 4.09
The density of states per eV and atom, smeared by 0.1 eV, against the energy in eV from the Fermi level. An orbital's share counts only what lies in the atoms' spheres. Energies with no states are left out. Columns: total, O p, Ga s, Ir s, Ir d, Pb p, up, down.
-8.0: 0.27 0.10 0.02 0.03 0.03 0.00 0.13 0.14
-7.8: 0.23 0.10 0.01 0.03 0.03 0.00 0.12 0.11
-7.6: 0.44 0.19 0.01 0.05 0.09 0.00 0.24 0.19
-7.4: 0.46 0.20 0.01 0.04 0.11 0.00 0.24 0.22
-7.2: 0.53 0.24 0.01 0.05 0.13 0.00 0.27 0.26
-7.0: 0.53 0.24 0.01 0.05 0.11 0.01 0.27 0.26
-6.8: 0.61 0.27 0.01 0.06 0.12 0.01 0.31 0.30
-6.6: 0.53 0.24 0.01 0.05 0.10 0.01 0.27 0.26
-6.4: 0.44 0.20 0.01 0.03 0.08 0.01 0.21 0.22
-6.2: 0.54 0.25 0.01 0.04 0.09 0.01 0.28 0.25
-6.0: 0.56 0.26 0.01 0.04 0.09 0.01 0.29 0.27
-5.8: 0.58 0.28 0.01 0.03 0.09 0.01 0.28 0.29
-5.6: 0.55 0.27 0.01 0.03 0.08 0.01 0.27 0.29
-5.4: 0.53 0.27 0.01 0.02 0.07 0.01 0.26 0.26
-5.2: 0.62 0.33 0.01 0.03 0.07 0.01 0.32 0.30
-5.0: 0.63 0.34 0.01 0.03 0.07 0.01 0.32 0.32
-4.8: 0.57 0.31 0.00 0.02 0.07 0.01 0.28 0.29
-4.6: 0.58 0.32 0.00 0.01 0.06 0.01 0.29 0.28
-4.4: 0.63 0.35 0.00 0.01 0.07 0.01 0.32 0.31
-4.2: 0.61 0.35 0.00 0.01 0.06 0.01 0.29 0.32
-4.0: 0.59 0.35 0.00 0.01 0.05 0.01 0.31 0.28
-3.8: 0.71 0.43 0.00 0.01 0.05 0.01 0.38 0.34
-3.6: 0.69 0.43 0.00 0.01 0.05 0.01 0.34 0.35
-3.4: 0.69 0.44 0.00 0.00 0.04 0.02 0.35 0.34
-3.2: 0.74 0.48 0.00 0.00 0.04 0.02 0.37 0.36
-3.0: 0.66 0.44 0.00 0.00 0.03 0.01 0.31 0.36
-2.8: 0.52 0.34 0.00 0.00 0.03 0.01 0.25 0.27
-2.6: 0.50 0.32 0.00 0.00 0.03 0.01 0.26 0.24
-2.4: 0.52 0.32 0.00 0.00 0.04 0.01 0.28 0.24
-2.2: 0.44 0.26 0.00 0.00 0.04 0.01 0.20 0.23
-2.0: 0.39 0.21 0.00 0.00 0.05 0.01 0.17 0.21
-1.8: 0.41 0.19 0.00 0.00 0.08 0.02 0.21 0.20
-1.6: 0.33 0.12 0.00 0.01 0.11 0.01 0.15 0.18
-1.4: 0.34 0.07 0.00 0.01 0.20 0.01 0.22 0.12
-1.2: 0.57 0.12 0.00 0.02 0.35 0.01 0.39 0.18
-1.0: 0.65 0.14 0.00 0.02 0.39 0.01 0.35 0.30
-0.8: 0.66 0.16 0.00 0.02 0.38 0.01 0.31 0.35
-0.6: 0.47 0.12 0.00 0.01 0.27 0.01 0.19 0.28
-0.4: 0.44 0.12 0.00 0.01 0.24 0.01 0.20 0.24
-0.2: 0.35 0.10 0.00 0.00 0.18 0.01 0.21 0.14
0.0: 0.24 0.07 0.00 0.00 0.12 0.01 0.16 0.08
0.2: 0.20 0.06 0.00 0.00 0.10 0.01 0.06 0.14
0.4: 0.20 0.06 0.00 0.00 0.11 0.00 0.00 0.20
0.6: 0.17 0.05 0.00 0.00 0.09 0.00 0.00 0.17
0.8: 0.06 0.02 0.00 0.00 0.03 0.00 0.00 0.06
1.0: 0.03 0.01 0.00 0.00 0.01 0.01 0.02 0.01
1.2: 0.03 0.01 0.00 0.00 0.01 0.01 0.01 0.02
1.4: 0.02 0.01 0.00 0.00 0.00 0.01 0.01 0.01
1.6: 0.01 0.00 0.00 0.00 0.00 0.00 0.00 0.01
1.8: 0.04 0.01 0.00 0.00 0.01 0.01 0.03 0.02
2.0: 0.10 0.01 0.01 0.00 0.02 0.02 0.06 0.04
2.2: 0.19 0.03 0.01 0.00 0.06 0.02 0.11 0.07
2.4: 0.33 0.05 0.02 0.00 0.12 0.04 0.19 0.14
2.6: 0.38 0.06 0.01 0.00 0.15 0.04 0.19 0.19
2.8: 0.34 0.06 0.01 0.00 0.13 0.04 0.17 0.18
3.0: 0.32 0.06 0.01 0.00 0.12 0.03 0.15 0.16
3.2: 0.35 0.07 0.01 0.01 0.13 0.03 0.18 0.16
3.4: 0.36 0.08 0.01 0.01 0.13 0.04 0.17 0.19
3.6: 0.33 0.07 0.01 0.01 0.11 0.04 0.16 0.17
3.8: 0.30 0.07 0.01 0.01 0.09 0.04 0.15 0.15
4.0: 0.41 0.10 0.02 0.01 0.14 0.04 0.24 0.17
4.2: 0.52 0.14 0.02 0.01 0.18 0.05 0.25 0.27
4.4: 0.33 0.09 0.02 0.00 0.10 0.04 0.12 0.20
4.6: 0.22 0.06 0.03 0.00 0.05 0.03 0.12 0.10
4.8: 0.29 0.07 0.04 0.00 0.05 0.05 0.14 0.15
5.0: 0.32 0.08 0.05 0.00 0.04 0.07 0.16 0.15
5.2: 0.40 0.10 0.06 0.01 0.04 0.09 0.20 0.20
5.4: 0.31 0.08 0.08 0.01 0.03 0.06 0.14 0.16
5.6: 0.32 0.08 0.11 0.01 0.02 0.07 0.16 0.16
5.8: 0.30 0.07 0.10 0.00 0.02 0.07 0.15 0.15
6.0: 0.28 0.06 0.10 0.01 0.01 0.07 0.14 0.14
6.2: 0.36 0.08 0.18 0.01 0.01 0.08 0.18 0.18
6.4: 0.23 0.05 0.08 0.01 0.01 0.05 0.11 0.12
6.6: 0.24 0.04 0.03 0.01 0.01 0.08 0.12 0.12
6.8: 0.21 0.04 0.03 0.00 0.01 0.07 0.10 0.11
7.0: 0.19 0.03 0.10 0.00 0.00 0.05 0.10 0.10
7.2: 0.28 0.04 3.19 0.01 0.00 0.04 0.13 0.14
7.4: 0.57 0.04 14.42 0.01 0.00 0.05 0.28 0.28
7.6: 0.25 0.03 2.28 0.01 0.00 0.04 0.12 0.13
7.8: 0.10 0.01 0.12 0.02 0.00 0.02 0.05 0.05
8.0: 0.13 0.02 0.27 0.02 0.00 0.03 0.07 0.06
8.2: 0.24 0.03 0.17 0.05 0.00 0.03 0.13 0.11
8.4: 0.23 0.04 0.07 0.06 0.00 0.02 0.11 0.12
8.6: 0.22 0.03 0.25 0.04 0.00 0.04 0.11 0.11
8.8: 0.27 0.04 0.28 0.05 0.00 0.03 0.14 0.13
9.0: 0.30 0.05 0.15 0.06 0.00 0.02 0.14 0.16
9.2: 0.19 0.03 0.16 0.03 0.00 0.01 0.09 0.10

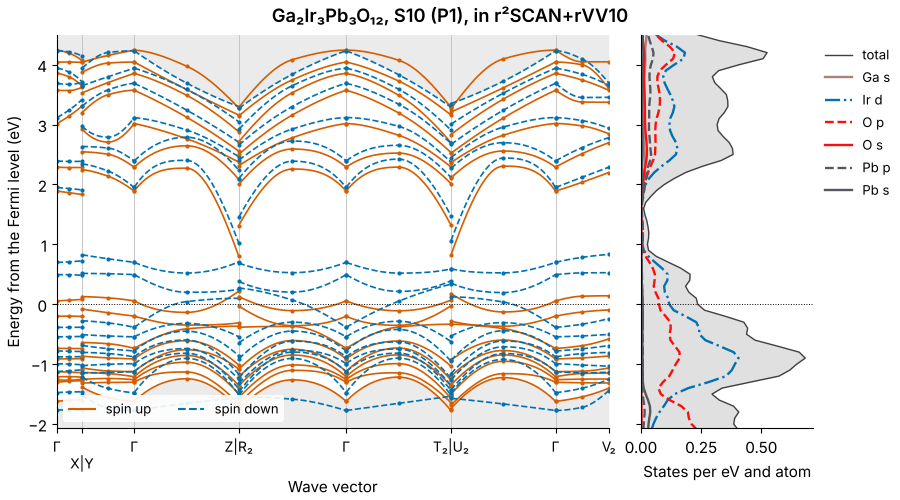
Bands and density of states of S10, in its cell of 20 atoms. It is a metal. Dots are calculated levels and lines join them in order of energy; only 16 bands round the Fermi level were kept for each spin, and any others lie in the grey areas.

S174, an ordered state of polymorph S48, has 20 atoms in the cell that was calculated.
Relaxed:
P1; a 6.097, b 7.164, c 7.590, α 67.2, β 81.7, γ 65.2
Ga 0.132 0.339 0.179
Ga 0.837 0.633 0.827
Ir 0.310 0.659 0.834
Ir 0.645 0.336 0.182
Ir 0.479 0.996 0.512
Pb 0.601 0.937 0.058
Pb 0.823 0.247 0.659
Pb 0.149 0.738 0.354
O 0.220 0.972 0.692
O 0.296 0.011 0.307
O 0.425 0.334 0.006
O 0.125 0.611 0.676
O 0.350 0.331 0.360
O 0.021 0.663 0.010
O 0.933 0.325 0.004
O 0.604 0.659 0.656
O 0.842 0.381 0.334
O 0.529 0.657 0.012
O 0.677 0.969 0.715
O 0.740 0.018 0.326
Ga has 6 O at 1.93–2.17 Å; Ir has 6 O at 1.93–2.09 Å; Pb has 4 or 6 O at 2.27–2.67 Å.
By those neighbours, the Ga polyhedra share edges with one another and form isolated groups; the Ir polyhedra share edges with one another and form chains; the Pb polyhedra share corners with one another and form chains. All the bonds between cations and anions together form a three-dimensional network.
Volume 13.86 Å³/atom. Energy +32.3 meV/atom above DFT's lowest, where the learned potential had +27.4 above its own lowest of these.
On the final k-mesh, 4×4×4, the largest force is 0.019 eV/Å.
The gap is 0.05 eV, and the smallest direct one 0.08 eV.
The valence top lies at U_2 in the down spin, and is 62% Ir d, 29% O p and 5% Pb p. Its inverse masses along x, y and z are -0.41, -1.05 and -0.51 per electron mass.
The conduction bottom lies at k = (0.250, 0.500, 0.000) in the calculated cell's axes in the down spin, and is 70% Ir d, 22% O p and 4% Pb p. Its inverse masses along x, y and z are 0.67, 1.76 and 0.34 per electron mass.
The net moment's size is 1.00 μB for the 20 atoms, with O -0.06 to 0.09 and Ir -0.53 to 0.64 in the atoms' spheres.
The relaxation and the bands in r²SCAN+rVV10 took 5643 s on 16 CPU cores (AMD EPYC).

S23, an ordered state, has 40 atoms in the cell that was calculated.
Its relaxation, from the learned potential's structure, with the volume in Å³/atom, the pressure in GPa, the largest force in eV/Å and the energy in meV/atom above the last step's:
13.996 +1.47 0.390 +2.50
14.277 +0.08 0.410 +3.27
14.046 +0.01 0.139 +0.22
14.043 0.00 0.051 +0.02
14.042 +0.03 0.015 0.00
Relaxed:
P-1; a 7.161, b 7.643, c 11.493, α 82.6, β 77.7, γ 66.2
Ga 2i 0.345 0.816 0.327
Ga 2i 0.576 0.829 0.077
Ir 2i 0.179 0.176 0.167
Ir 2i 0.240 0.498 0.745
Ir 2i 0.939 0.152 0.430
Pb 2i 0.815 0.341 0.941
Pb 2i 0.748 0.944 0.290
Pb 2i 0.672 0.636 0.577
O 2i 0.316 0.686 0.636
O 2i 0.381 0.298 0.620
O 2i 0.307 0.002 0.029
O 2i 0.967 0.661 0.681
O 2i 0.812 0.318 0.574
O 2i 0.447 0.005 0.219
O 2i 0.080 0.997 0.279
O 2i 0.687 0.666 0.941
O 2i 0.513 0.353 0.806
O 2i 0.221 0.000 0.473
O 2i 0.097 0.679 0.871
O 2i 0.162 0.294 0.847
Ga has 6 O at 1.92–2.13 Å; Ir has 6 O at 1.95–2.11 Å; Pb has 3 or 4 O at 2.23–2.55 Å; Ir–Ir contacts of 2.60 Å.
By those neighbours, the Ga polyhedra share edges with one another and form isolated groups; the Ir polyhedra share edges with one another and form isolated groups; the Pb polyhedra share corners with one another and form isolated groups. All the bonds between cations and anions together form a three-dimensional network.

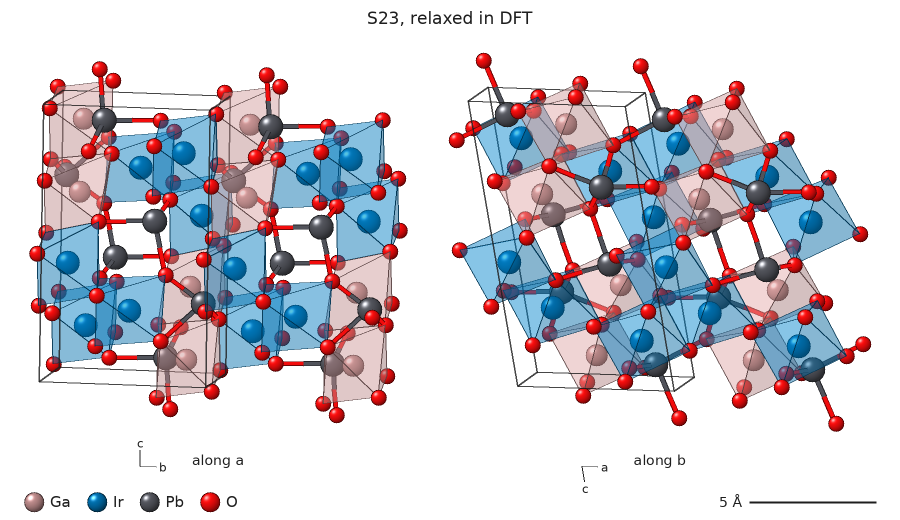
S23, relaxed in DFT, seen along a (left) and along b (right), with its conventional cell outlined. Polyhedra are drawn round Ga and Ir.

Volume 14.04 Å³/atom. Energy +25.3 meV/atom above DFT's lowest, where the learned potential had +18.5 above its own lowest of these.
On the final k-mesh, 4×4×2, the largest force is 0.049 eV/Å.
The gap is 0.21 eV, and the smallest direct one 0.33 eV.
The valence top lies at k = (0.500, 0.000, 0.000) in the calculated cell's axes in the down spin, and is 54% Ir d, 34% O p and 4% Ir s. Its inverse masses along x, y and z are 0.43, 0.42 and 0.69 per electron mass.
The conduction bottom lies at k = (0.500, 0.500, 0.500) in the calculated cell's axes in the up spin, and is 71% Ir d, 21% O p and 4% Pb p. Its inverse masses along x, y and z are 0.51, 0.79 and 0.88 per electron mass.
The net moment's size is 0.00 μB for the 40 atoms, with O -0.11 to 0.09 and Ir -0.53 to 0.58 in the atoms' spheres.
The relaxation and the bands in r²SCAN+rVV10 took 12115 s on 16 CPU cores (AMD EPYC).
The density of states per eV and atom, smeared by 0.1 eV, against the energy in eV from the valence top. An orbital's share counts only what lies in the atoms' spheres. Energies with no states are left out. Columns: total, O p, Ga s, Ir s, Ir d, Pb p, up, down.
-8.0: 0.23 0.09 0.02 0.03 0.04 0.00 0.12 0.11
-7.8: 0.32 0.13 0.03 0.04 0.05 0.00 0.16 0.17
-7.6: 0.35 0.14 0.01 0.04 0.08 0.00 0.18 0.18
-7.4: 0.43 0.18 0.02 0.04 0.10 0.00 0.22 0.21
-7.2: 0.55 0.23 0.02 0.05 0.13 0.01 0.28 0.28
-7.0: 0.63 0.27 0.02 0.05 0.15 0.01 0.31 0.32
-6.8: 0.68 0.30 0.02 0.07 0.14 0.01 0.34 0.34
-6.6: 0.56 0.25 0.01 0.06 0.11 0.01 0.28 0.28
-6.4: 0.59 0.26 0.01 0.05 0.11 0.01 0.29 0.30
-6.2: 0.57 0.26 0.01 0.04 0.11 0.01 0.28 0.29
-6.0: 0.57 0.26 0.01 0.03 0.10 0.01 0.30 0.28
-5.8: 0.51 0.24 0.01 0.03 0.09 0.01 0.26 0.25
-5.6: 0.54 0.26 0.00 0.03 0.09 0.01 0.27 0.27
-5.4: 0.62 0.30 0.00 0.03 0.10 0.01 0.31 0.31
-5.2: 0.56 0.28 0.00 0.03 0.08 0.01 0.29 0.27
-5.0: 0.52 0.26 0.00 0.03 0.07 0.01 0.26 0.26
-4.8: 0.51 0.27 0.00 0.02 0.06 0.01 0.25 0.26
-4.6: 0.55 0.30 0.00 0.02 0.06 0.01 0.28 0.28
-4.4: 0.63 0.36 0.00 0.02 0.06 0.01 0.31 0.32
-4.2: 0.66 0.38 0.00 0.02 0.06 0.01 0.33 0.33
-4.0: 0.58 0.34 0.00 0.01 0.05 0.01 0.29 0.29
-3.8: 0.66 0.39 0.00 0.01 0.05 0.01 0.33 0.32
-3.6: 0.71 0.43 0.00 0.01 0.06 0.01 0.35 0.36
-3.4: 0.67 0.41 0.00 0.01 0.05 0.01 0.33 0.34
-3.2: 0.70 0.43 0.00 0.01 0.05 0.01 0.35 0.34
-3.0: 0.70 0.45 0.00 0.01 0.05 0.01 0.35 0.35
-2.8: 0.79 0.51 0.00 0.01 0.05 0.01 0.40 0.39
-2.6: 0.77 0.49 0.00 0.00 0.06 0.01 0.39 0.38
-2.4: 0.63 0.39 0.00 0.00 0.06 0.01 0.31 0.32
-2.2: 0.46 0.26 0.00 0.00 0.06 0.01 0.22 0.24
-2.0: 0.44 0.24 0.00 0.00 0.06 0.01 0.22 0.22
-1.8: 0.33 0.18 0.00 0.00 0.05 0.01 0.17 0.16
-1.6: 0.24 0.11 0.00 0.00 0.07 0.00 0.12 0.12
-1.4: 0.15 0.05 0.00 0.00 0.06 0.00 0.07 0.08
-1.2: 0.33 0.08 0.01 0.01 0.19 0.00 0.14 0.19
-1.0: 0.56 0.13 0.01 0.01 0.33 0.01 0.28 0.28
-0.8: 0.56 0.14 0.01 0.01 0.32 0.01 0.28 0.28
-0.6: 0.68 0.18 0.00 0.01 0.39 0.01 0.38 0.29
-0.4: 0.67 0.18 0.00 0.02 0.38 0.01 0.37 0.30
-0.2: 0.38 0.11 0.00 0.01 0.20 0.00 0.16 0.22
0.0: 0.08 0.02 0.00 0.00 0.04 0.00 0.02 0.06
0.2: 0.05 0.01 0.00 0.00 0.03 0.00 0.03 0.02
0.4: 0.27 0.07 0.00 0.00 0.16 0.01 0.13 0.14
0.6: 0.28 0.08 0.00 0.00 0.16 0.00 0.14 0.14
0.8: 0.13 0.04 0.00 0.00 0.07 0.00 0.06 0.07
1.0: 0.01 0.00 0.00 0.00 0.01 0.00 0.01 0.01
1.8: 0.09 0.01 0.00 0.00 0.03 0.01 0.04 0.05
2.0: 0.22 0.03 0.00 0.00 0.07 0.03 0.11 0.11
2.2: 0.34 0.05 0.00 0.00 0.11 0.05 0.17 0.17
2.4: 0.29 0.05 0.00 0.00 0.08 0.04 0.14 0.14
2.6: 0.26 0.04 0.00 0.00 0.07 0.05 0.13 0.14
2.8: 0.32 0.05 0.00 0.00 0.09 0.05 0.16 0.16
3.0: 0.40 0.07 0.00 0.01 0.13 0.06 0.20 0.20
3.2: 0.41 0.08 0.00 0.01 0.13 0.06 0.21 0.20
3.4: 0.43 0.09 0.01 0.01 0.14 0.05 0.21 0.22
3.6: 0.44 0.10 0.01 0.01 0.15 0.05 0.24 0.20
3.8: 0.43 0.10 0.01 0.01 0.15 0.05 0.21 0.22
4.0: 0.42 0.10 0.01 0.01 0.13 0.06 0.20 0.22
4.2: 0.41 0.09 0.01 0.01 0.11 0.06 0.20 0.21
4.4: 0.36 0.09 0.01 0.01 0.10 0.06 0.18 0.18
4.6: 0.34 0.08 0.01 0.01 0.07 0.06 0.17 0.17
4.8: 0.32 0.07 0.01 0.01 0.05 0.07 0.16 0.16
5.0: 0.30 0.06 0.01 0.01 0.03 0.08 0.15 0.15
5.2: 0.31 0.06 0.01 0.01 0.03 0.08 0.15 0.15
5.4: 0.25 0.05 0.01 0.00 0.02 0.07 0.12 0.13
5.6: 0.23 0.05 0.02 0.00 0.02 0.07 0.11 0.11
5.8: 0.20 0.04 0.05 0.00 0.01 0.05 0.10 0.10
6.0: 0.31 0.08 0.12 0.01 0.02 0.07 0.16 0.15
6.2: 0.26 0.06 0.12 0.01 0.01 0.05 0.13 0.13
6.4: 0.28 0.07 0.15 0.01 0.01 0.06 0.14 0.14
6.6: 0.21 0.06 0.15 0.01 0.01 0.03 0.10 0.10
6.8: 0.25 0.07 0.18 0.01 0.01 0.04 0.13 0.13
7.0: 0.30 0.08 0.20 0.01 0.01 0.05 0.15 0.15
7.2: 0.13 0.03 0.06 0.01 0.00 0.03 0.06 0.06
7.4: 0.02 0.01 0.00 0.00 0.00 0.01 0.01 0.01
7.6: 0.05 0.01 0.01 0.00 0.00 0.00 0.02 0.02
7.8: 0.13 0.02 0.03 0.02 0.00 0.01 0.06 0.07
8.0: 0.19 0.03 0.03 0.06 0.00 0.02 0.09 0.09
8.2: 0.23 0.03 0.02 0.07 0.00 0.02 0.12 0.11
8.4: 0.24 0.03 0.02 0.04 0.00 0.02 0.12 0.12
8.6: 0.29 0.04 0.02 0.06 0.01 0.02 0.14 0.14
8.8: 0.33 0.04 0.02 0.05 0.01 0.02 0.16 0.16
9.0: 0.32 0.04 0.02 0.06 0.00 0.02 0.15 0.16
9.2: 0.30 0.04 0.02 0.05 0.00 0.02 0.15 0.14
9.4: 0.31 0.04 0.02 0.04 0.00 0.02 0.16 0.15

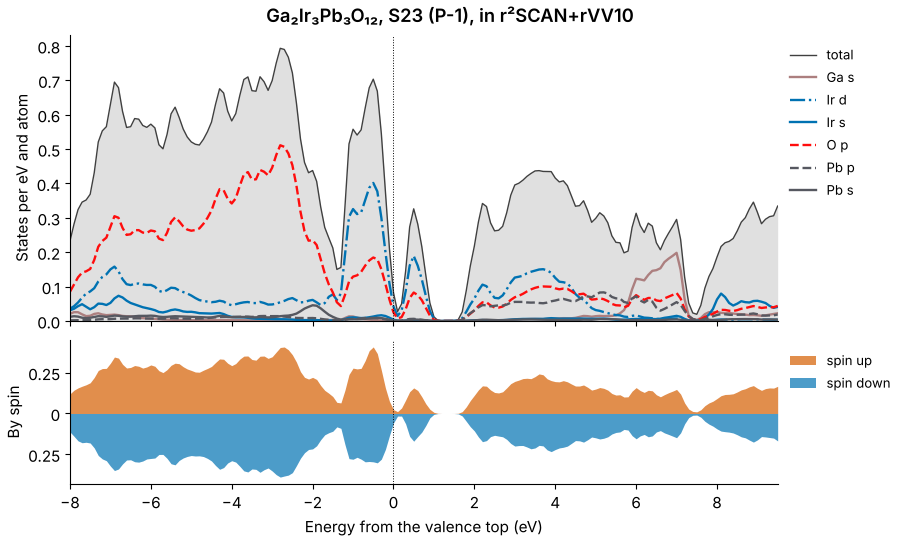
Density of states of S23, smeared by 0.1 eV. The gap on the k-mesh is 0.21 eV. The valence top has most weight on Ir d, and the conduction bottom on Ir d. No bands along a path were calculated for this cell of 40 atoms.

S349, an ordered state of polymorph S58, has 20 atoms in the cell that was calculated.
Relaxed:
P1; a 6.088, b 7.037, c 7.592, α 67.3, β 82.5, γ 68.0
Ga 0.339 0.654 0.827
Ga 0.159 0.359 0.183
Ir 0.680 0.330 0.176
Ir 0.495 0.995 0.498
Ir 0.850 0.654 0.831
Pb 0.392 0.048 0.958
Pb 0.857 0.254 0.655
Pb 0.136 0.747 0.351
O 0.243 0.982 0.691
O 0.295 0.022 0.299
O 0.466 0.334 0.994
O 0.137 0.612 0.675
O 0.392 0.331 0.352
O 0.072 0.666 0.004
O 0.973 0.329 0.000
O 0.612 0.661 0.652
O 0.876 0.377 0.334
O 0.573 0.654 0.007
O 0.696 0.973 0.698
O 0.756 0.016 0.317
Ga has 6 O at 1.93–2.20 Å; Ir has 6 O at 1.94–2.09 Å; Pb has 3 to 6 O at 2.25–2.68 Å (uncounted ones from 2.75).
By those neighbours, the Ga polyhedra share edges with one another and form isolated groups; the Ir polyhedra share edges with one another and form chains; the Pb polyhedra share corners with one another and form chains. All the bonds between cations and anions together form a three-dimensional network.
Volume 13.91 Å³/atom. Energy +32.8 meV/atom above DFT's lowest, where the learned potential had +31.1 above its own lowest of these.
On the final k-mesh, 6×6×5, the largest force is 0.018 eV/Å.
The gap is 0.22 eV, and the smallest direct one 0.32 eV.
The valence top lies at X in the down spin, and is 58% Ir d and 32% O p. Its inverse masses along x, y and z are 0.67, 0.30 and 0.34 per electron mass.
The conduction bottom lies at Y in the up spin, and is 69% Ir d, 23% O p and 4% Pb p. Its inverse masses along x, y and z are 0.62, 0.36 and 3.01 per electron mass.
The net moment's size is 1.00 μB for the 20 atoms, with O -0.06 to 0.10 and Ir -0.52 to 0.63 in the atoms' spheres.
The relaxation and the bands in r²SCAN+rVV10 took 15082 s on 16 CPU cores (Intel(R) Xeon(R) Processor).

S4, an ordered state, has 40 atoms in the cell that was calculated.
Its relaxation, from the learned potential's structure, with the volume in Å³/atom, the pressure in GPa, the largest force in eV/Å and the energy in meV/atom above the last step's:
12.195 +1.97 0.371 +2.17
12.321 +0.02 0.040 +0.05
12.325 +0.02 0.006 0.00
Relaxed:
C2/m; a 21.133, b 6.613, c 7.062, α 90.0, β 92.5, γ 90.0
Ga 8j 0.129 0.736 0.241
Ir 4i 0.250 0.000 0.499
Ir 4i 0.250 0.500 0.000
Ir 2d 0.000 0.500 0.500
Ir 2b 0.000 0.500 0.000
Pb 8j 0.129 0.248 0.738
Pb 4i 0.006 0.000 0.267
O 4i 0.206 0.500 0.746
O 8j 0.192 0.253 0.448
O 8j 0.304 0.753 0.948
O 4i 0.041 0.500 0.753
O 4i 0.105 0.000 0.179
O 8j 0.437 0.216 0.567
O 4i 0.405 0.000 0.895
O 4g 0.000 0.214 0.000
O 4i 0.289 0.500 0.254
Ga has 5 O at 1.87–1.99 Å; Ir has 6 O at 1.89–2.10 Å; Pb has 5 or 6 O at 2.22–2.58 Å.
By those neighbours, the Ga polyhedra share corners with one another and form chains; the Ir polyhedra share corners and edges with one another and form chains and sheets; the Pb polyhedra share corners and edges with one another and form chains. All the bonds between cations and anions together form a three-dimensional network.

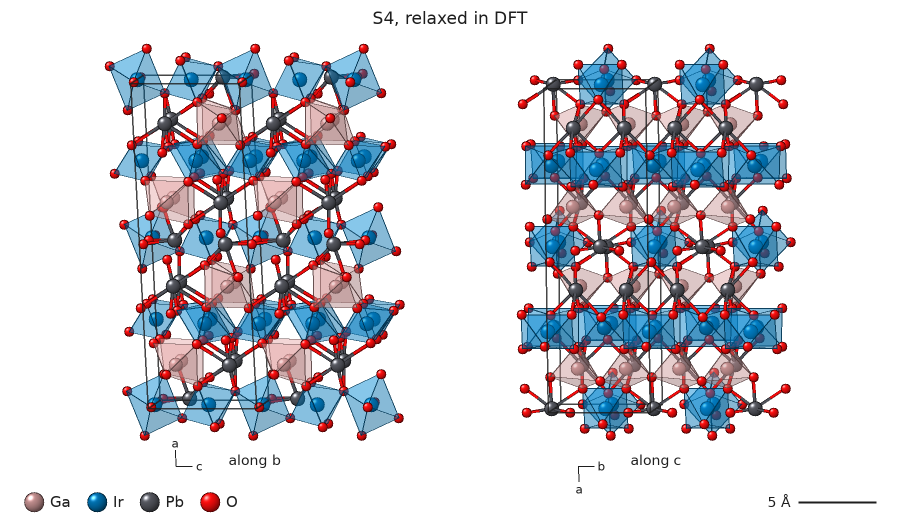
S4, relaxed in DFT, seen along b (left) and along c (right), with its conventional cell outlined. Polyhedra are drawn round Ga and Ir.

Volume 12.33 Å³/atom. Energy +12.1 meV/atom above DFT's lowest, where the learned potential had +5.7 above its own lowest of these.
On the final k-mesh, 5×5×3, the largest force is 0.047 eV/Å.
It is a metal, with 0.326 states per eV and atom at the Fermi level (0.161 up and 0.166 down), whose weight in the atoms' spheres is 53% Ir d, 35% O p, 6% Pb s and 3% Pb p.
The net moment's size is 0.27 μB for the 40 atoms, with O -0.06 to 0.23 and Ir -0.26 to 0.79 in the atoms' spheres.
The relaxation and the bands in r²SCAN+rVV10 took 15546 s on 16 CPU cores (AMD EPYC).
The density of states per eV and atom, smeared by 0.1 eV, against the energy in eV from the Fermi level. An orbital's share counts only what lies in the atoms' spheres. Energies with no states are left out. Columns: total, O p, Ga s, Ir s, Ir d, Pb p, up, down.
-8.0: 0.21 0.08 0.02 0.02 0.02 0.00 0.10 0.10
-7.8: 0.30 0.13 0.02 0.03 0.05 0.00 0.15 0.16
-7.6: 0.33 0.15 0.01 0.05 0.06 0.00 0.17 0.17
-7.4: 0.28 0.13 0.00 0.03 0.06 0.01 0.14 0.14
-7.2: 0.51 0.23 0.00 0.03 0.11 0.01 0.26 0.25
-7.0: 0.65 0.30 0.00 0.05 0.14 0.01 0.34 0.32
-6.8: 0.60 0.28 0.01 0.05 0.11 0.01 0.31 0.29
-6.6: 0.57 0.27 0.01 0.04 0.10 0.01 0.28 0.29
-6.4: 0.51 0.24 0.01 0.04 0.08 0.01 0.25 0.26
-6.2: 0.60 0.29 0.00 0.04 0.09 0.01 0.30 0.30
-6.0: 0.60 0.29 0.00 0.03 0.09 0.01 0.30 0.30
-5.8: 0.61 0.30 0.00 0.04 0.08 0.01 0.31 0.30
-5.6: 0.57 0.28 0.00 0.03 0.08 0.01 0.28 0.29
-5.4: 0.55 0.28 0.00 0.03 0.07 0.01 0.28 0.27
-5.2: 0.54 0.28 0.01 0.02 0.07 0.01 0.27 0.27
-5.0: 0.52 0.27 0.00 0.02 0.06 0.01 0.26 0.26
-4.8: 0.53 0.29 0.00 0.01 0.06 0.01 0.26 0.27
-4.6: 0.54 0.30 0.00 0.01 0.05 0.01 0.27 0.27
-4.4: 0.56 0.32 0.00 0.01 0.05 0.01 0.28 0.27
-4.2: 0.58 0.34 0.00 0.01 0.05 0.01 0.30 0.28
-4.0: 0.67 0.40 0.00 0.01 0.05 0.01 0.33 0.33
-3.8: 0.73 0.45 0.00 0.01 0.06 0.01 0.37 0.37
-3.6: 0.71 0.43 0.00 0.01 0.06 0.01 0.35 0.36
-3.4: 0.70 0.44 0.00 0.01 0.06 0.01 0.35 0.35
-3.2: 0.76 0.49 0.00 0.01 0.05 0.01 0.38 0.38
-3.0: 0.72 0.47 0.00 0.00 0.05 0.01 0.36 0.36
-2.8: 0.71 0.47 0.00 0.00 0.05 0.01 0.36 0.35
-2.6: 0.69 0.46 0.00 0.00 0.04 0.01 0.36 0.33
-2.4: 0.47 0.29 0.00 0.00 0.04 0.01 0.22 0.25
-2.2: 0.28 0.15 0.00 0.00 0.04 0.01 0.12 0.17
-2.0: 0.18 0.08 0.00 0.00 0.05 0.01 0.10 0.08
-1.8: 0.30 0.09 0.00 0.00 0.13 0.01 0.14 0.16
-1.6: 0.40 0.08 0.00 0.02 0.23 0.01 0.19 0.20
-1.4: 0.47 0.09 0.00 0.03 0.29 0.00 0.23 0.24
-1.2: 0.58 0.12 0.00 0.02 0.35 0.01 0.29 0.29
-1.0: 0.51 0.12 0.00 0.01 0.30 0.01 0.29 0.21
-0.8: 0.41 0.10 0.00 0.01 0.23 0.01 0.21 0.20
-0.6: 0.42 0.10 0.00 0.01 0.24 0.01 0.19 0.23
-0.4: 0.38 0.10 0.00 0.01 0.21 0.01 0.21 0.17
-0.2: 0.35 0.11 0.00 0.00 0.17 0.01 0.16 0.18
0.0: 0.33 0.10 0.00 0.00 0.16 0.01 0.17 0.17
0.2: 0.28 0.09 0.00 0.00 0.13 0.01 0.14 0.14
0.4: 0.17 0.06 0.00 0.00 0.08 0.00 0.08 0.09
0.6: 0.10 0.03 0.00 0.00 0.05 0.00 0.04 0.06
0.8: 0.04 0.01 0.00 0.00 0.02 0.00 0.02 0.02
1.0: 0.01 0.00 0.00 0.00 0.01 0.00 0.01 0.01
1.2: 0.01 0.00 0.00 0.00 0.00 0.00 0.01 0.01
1.4: 0.07 0.01 0.00 0.00 0.02 0.01 0.05 0.02
1.6: 0.20 0.03 0.01 0.01 0.07 0.01 0.09 0.10
1.8: 0.24 0.04 0.01 0.00 0.10 0.02 0.11 0.13
2.0: 0.28 0.05 0.01 0.00 0.12 0.02 0.14 0.15
2.2: 0.28 0.05 0.01 0.00 0.12 0.02 0.15 0.14
2.4: 0.18 0.03 0.01 0.00 0.06 0.02 0.09 0.09
2.6: 0.16 0.03 0.00 0.00 0.06 0.02 0.09 0.07
2.8: 0.23 0.05 0.00 0.00 0.09 0.03 0.11 0.12
3.0: 0.22 0.05 0.00 0.00 0.08 0.02 0.10 0.12
3.2: 0.30 0.07 0.00 0.00 0.12 0.03 0.14 0.15
3.4: 0.35 0.08 0.01 0.01 0.14 0.03 0.17 0.17
3.6: 0.42 0.10 0.01 0.01 0.16 0.04 0.21 0.21
3.8: 0.38 0.09 0.01 0.01 0.12 0.05 0.19 0.19
4.0: 0.35 0.08 0.01 0.01 0.09 0.05 0.18 0.17
4.2: 0.30 0.07 0.02 0.01 0.06 0.05 0.15 0.15
4.4: 0.31 0.08 0.04 0.01 0.06 0.05 0.16 0.15
4.6: 0.36 0.10 0.05 0.01 0.07 0.05 0.18 0.18
4.8: 0.36 0.09 0.04 0.01 0.06 0.07 0.19 0.18
5.0: 0.38 0.09 0.04 0.01 0.05 0.09 0.19 0.19
5.2: 0.32 0.07 0.04 0.01 0.03 0.08 0.16 0.16
5.4: 0.26 0.06 0.03 0.01 0.02 0.07 0.13 0.13
5.6: 0.31 0.07 0.07 0.01 0.03 0.07 0.15 0.15
5.8: 0.24 0.06 0.11 0.00 0.01 0.05 0.12 0.12
6.0: 0.28 0.06 0.13 0.01 0.01 0.05 0.14 0.14
6.2: 0.16 0.04 0.08 0.00 0.01 0.02 0.08 0.08
6.4: 0.07 0.01 0.06 0.01 0.00 0.01 0.03 0.03
6.6: 0.15 0.03 0.13 0.01 0.00 0.02 0.08 0.08
6.8: 0.22 0.04 0.15 0.01 0.00 0.05 0.11 0.11
7.0: 0.24 0.04 0.12 0.01 0.00 0.07 0.12 0.12
7.2: 0.24 0.04 0.10 0.01 0.00 0.06 0.12 0.12
7.4: 0.24 0.04 0.10 0.02 0.00 0.06 0.12 0.12
7.6: 0.30 0.05 0.19 0.02 0.00 0.08 0.15 0.15
7.8: 0.33 0.05 0.43 0.02 0.01 0.09 0.16 0.16
8.0: 0.34 0.05 2.21 0.03 0.00 0.08 0.16 0.18
8.2: 0.34 0.05 2.59 0.03 0.01 0.07 0.16 0.18
8.4: 0.28 0.04 1.82 0.04 0.00 0.06 0.14 0.14
8.6: 0.27 0.04 1.38 0.06 0.01 0.03 0.14 0.13
8.8: 0.29 0.04 0.99 0.08 0.01 0.02 0.14 0.15
9.0: 0.29 0.04 0.59 0.09 0.01 0.02 0.15 0.15
9.2: 0.28 0.04 0.61 0.08 0.01 0.02 0.15 0.13

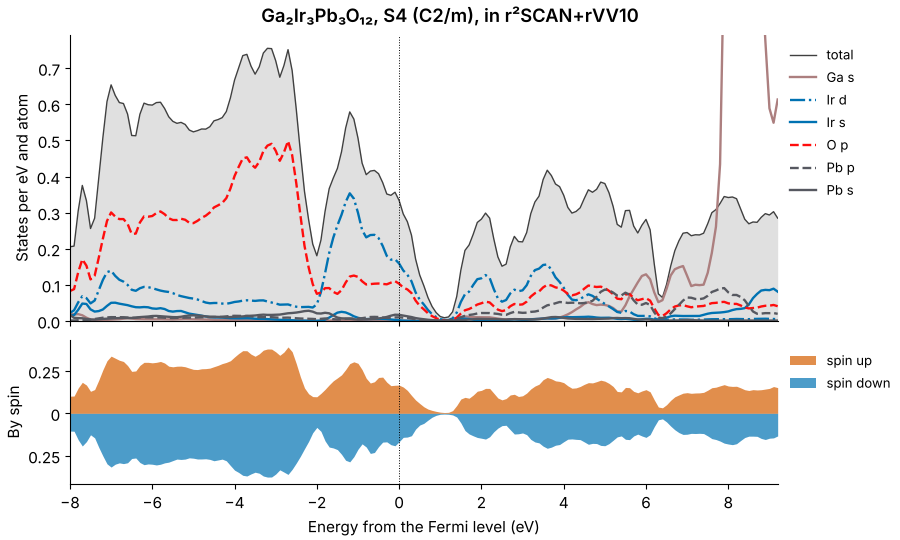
Density of states of S4, smeared by 0.1 eV. It is a metal. No bands along a path were calculated for this cell of 40 atoms. The projection on Ga s passes the total in places, and is unreliable there.

S48, an ordered state, has 40 atoms in the cell that was calculated.
The relaxation didn't finish. Its last structure:
P1; a 7.222, b 7.643, c 11.277, α 83.8, β 78.9, γ 66.1
Ga 0.346 0.807 0.335
Ga 0.563 0.807 0.078
Ga 0.657 0.178 0.677
Ga 0.425 0.165 0.930
Ir 0.173 0.162 0.171
Ir 0.245 0.495 0.751
Ir 0.932 0.139 0.432
Ir 0.828 0.820 0.841
Ir 0.061 0.843 0.576
Ir 0.752 0.494 0.258
Pb 0.826 0.339 0.928
Pb 0.743 0.028 0.196
Pb 0.673 0.633 0.576
Pb 0.326 0.355 0.425
Pb 0.262 0.046 0.713
Pb 0.175 0.639 0.078
O 0.315 0.685 0.644
O 0.384 0.293 0.624
O 0.307 0.989 0.027
O 0.971 0.658 0.688
O 0.807 0.312 0.577
O 0.436 0.991 0.228
O 0.073 0.983 0.279
O 0.692 0.659 0.936
O 0.515 0.347 0.815
O 0.212 0.996 0.479
O 0.101 0.674 0.881
O 0.170 0.292 0.851
O 0.823 0.697 0.157
O 0.901 0.313 0.126
O 0.779 0.990 0.532
O 0.480 0.633 0.195
O 0.315 0.318 0.073
O 0.923 0.001 0.731
O 0.561 0.991 0.786
O 0.190 0.673 0.431
O 0.023 0.327 0.324
O 0.689 0.992 0.987
O 0.609 0.681 0.387
O 0.683 0.294 0.358
Ga has 6 O at 1.91–2.13 Å; Ir has 6 O at 1.94–2.09 Å; Pb has 3 to 5 O at 2.23–2.73 Å (uncounted ones from 2.75); Ir–Ir contacts of 2.59 Å.
By those neighbours, the Ga polyhedra share edges with one another and form isolated groups; the Ir polyhedra share edges with one another and form isolated groups; the Pb polyhedra share corners with one another and form isolated groups. All the bonds between cations and anions together form a three-dimensional network.
Volume 13.95 Å³/atom. Energy +29.6 meV/atom above DFT's lowest, where the learned potential had +22.1 above its own lowest of these.
On the final k-mesh, 4×4×2, the largest force is 0.424 eV/Å.
The gap is 0.16 eV, and the smallest direct one 0.34 eV.
The valence top lies at k = (0.250, 0.000, 0.500) in the calculated cell's axes in the down spin, and is 55% Ir d, 32% O p and 7% Ir s. Its inverse masses along x, y and z are 0.33, 0.24 and 0.60 per electron mass.
The conduction bottom lies at k = (0.500, 0.500, 0.500) in the calculated cell's axes in the up spin, and is 65% Ir d, 26% O p and 4% Pb p. Its inverse masses along x, y and z are 1.17, 0.49 and 0.68 per electron mass.
The net moment's size is 0.00 μB for the 40 atoms, with O -0.11 to 0.07 and Ir -0.49 to 0.55 in the atoms' spheres.
The relaxation and the bands in r²SCAN+rVV10 took 9284 s on 16 CPU cores (AMD EPYC), not counting earlier runs of it.

S58, an ordered state, has 40 atoms in the cell that was calculated.
Relaxed:
P-1; a 7.098, b 7.427, c 11.526, α 90.1, β 102.4, γ 110.1
Ga 2i 0.830 0.808 0.162
Ga 2i 0.846 0.831 0.420
Ir 2i 0.156 0.168 0.321
Ir 2i 0.509 0.477 0.749
Ir 2i 0.155 0.167 0.095
Pb 2i 0.732 0.345 0.526
Pb 2i 0.517 0.997 0.252
Pb 2i 0.265 0.661 0.958
O 2i 0.540 0.677 0.868
O 2i 0.479 0.269 0.867
O 2i 0.149 0.986 0.448
O 2i 0.827 0.614 0.789
O 2i 0.135 0.340 0.963
O 2i 0.854 0.012 0.286
O 2i 0.142 0.955 0.206
O 2i 0.869 0.671 0.550
O 2i 0.196 0.363 0.711
O 2i 0.845 0.003 0.038
O 2i 0.536 0.672 0.635
O 2i 0.469 0.258 0.629
Ga has 6 O at 1.92–2.05 Å; Ir has 6 O at 1.94–2.08 Å; Pb has 3 or 4 O at 2.25–2.51 Å; Ir–Ir contacts of 2.61 Å.
By those neighbours, the Ga polyhedra share edges with one another and form isolated groups; the Ir polyhedra share edges with one another and form isolated groups; the Pb polyhedra share corners with one another and form isolated groups. All the bonds between cations and anions together form a three-dimensional network.
Volume 13.89 Å³/atom. Energy +28.2 meV/atom above DFT's lowest, where the learned potential had +22.7 above its own lowest of these.
On the final k-mesh, 5×5×3, the largest force is 0.011 eV/Å.
The gap is 0.15 eV, and the smallest direct one 0.42 eV.
The valence top lies at k = (0.000, 0.000, 0.000) in the calculated cell's axes in the up spin, and is 48% Ir d, 45% O p and 4% Pb s. Its inverse masses along x, y and z are 0.26, 0.90 and 0.41 per electron mass.
The conduction bottom lies at k = (-0.400, 0.400, 0.000) in the calculated cell's axes in the down spin, and is 68% Ir d, 23% O p and 4% Pb p. Its inverse masses along x, y and z are 0.40, 1.28 and 0.77 per electron mass.
The net moment's size is 1.98 μB for the 40 atoms, with O -0.01 to 0.13 and Ir 0.03 to 0.58 in the atoms' spheres.
The relaxation and the bands in r²SCAN+rVV10 took 21492 s on 16 CPU cores (AMD EPYC), not counting earlier runs of it.

S67, an ordered state of polymorph S23, has 40 atoms in the cell that was calculated.
Relaxed:
P1; a 7.110, b 7.683, c 11.501, α 83.2, β 77.8, γ 66.0
Ga 0.286 0.656 0.151
Ga 0.680 0.301 0.065
Ga 0.935 0.314 0.827
Ga 0.177 0.324 0.572
Ir 0.432 0.309 0.324
Ir 0.360 0.007 0.743
Ir 0.025 0.666 0.401
Ir 0.783 0.677 0.656
Ir 0.862 0.979 0.239
Ir 0.540 0.666 0.915
Pb 0.930 0.851 0.911
Pb 0.408 0.839 0.433
Pb 0.786 0.158 0.552
Pb 0.850 0.542 0.179
Pb 0.345 0.439 0.792
Pb 0.286 0.127 0.070
O 0.438 0.211 0.644
O 0.505 0.826 0.618
O 0.415 0.486 0.015
O 0.079 0.151 0.687
O 0.914 0.828 0.546
O 0.543 0.479 0.213
O 0.167 0.482 0.264
O 0.791 0.163 0.920
O 0.642 0.855 0.801
O 0.289 0.497 0.459
O 0.216 0.200 0.873
O 0.289 0.818 0.849
O 0.939 0.174 0.141
O 0.003 0.794 0.108
O 0.910 0.500 0.517
O 0.585 0.128 0.182
O 0.437 0.807 0.064
O 0.048 0.503 0.710
O 0.680 0.503 0.771
O 0.292 0.161 0.435
O 0.151 0.834 0.287
O 0.804 0.484 0.974
O 0.708 0.165 0.369
O 0.756 0.791 0.334
Ga has 6 O at 1.92–2.15 Å; Ir has 6 O at 1.94–2.09 Å; Pb has 3 to 6 O at 2.20–2.80 Å (uncounted ones from 2.71).
By those neighbours, the Ga polyhedra share edges with one another and form isolated groups; the Ir polyhedra share edges with one another and form chains; the Pb polyhedra share corners with one another and form isolated groups. All the bonds between cations and anions together form a three-dimensional network.
Volume 14.01 Å³/atom. Energy +32.1 meV/atom above DFT's lowest, where the learned potential had +23.2 above its own lowest of these.
On the final k-mesh, 5×5×3, the largest force is 0.025 eV/Å.
The gap is 0.11 eV, and the smallest direct one 0.17 eV.
The valence top lies at k = (-0.400, 0.000, 0.333) in the calculated cell's axes in the down spin, and is 57% Ir d, 32% O p and 4% Ir s. Its inverse masses along x, y and z are 0.17, 0.30 and 0.08 per electron mass.
The conduction bottom lies at k = (0.400, 0.400, 0.333) in the calculated cell's axes in the down spin, and is 66% Ir d, 26% O p and 3% Pb p. Its inverse masses along x, y and z are 0.27, 0.44 and 0.46 per electron mass.
The net moment's size is 3.97 μB for the 40 atoms, with O -0.03 to 0.18 and Ir -0.48 to 0.85 in the atoms' spheres.
The relaxation and the bands in r²SCAN+rVV10 took 11563 s on 60 CPU cores (AMD EPYC), not counting earlier runs of it.

S77, an ordered state, has 40 atoms in the cell that was calculated.
Its relaxation, from the learned potential's structure, with the volume in Å³/atom, the pressure in GPa, the largest force in eV/Å and the energy in meV/atom above the last step's:
12.592 +1.78 0.383 +2.14
12.588 +0.71 0.352 +0.80
12.742 -0.82 0.352 +0.82
12.663 -0.05 0.027 0.00
Relaxed:
P1; a 3.200, b 12.553, c 13.319, α 73.3, β 83.1, γ 82.7
Ga 0.189 0.984 0.899
Ga 0.681 0.795 0.105
Ga 0.928 0.503 0.904
Ga 0.770 0.396 0.328
Ir 0.920 0.306 0.113
Ir 0.788 0.025 0.661
Ir 0.039 0.896 0.291
Ir 0.561 0.071 0.071
Ir 0.524 0.539 0.682
Ir 0.299 0.557 0.107
Pb 0.835 0.771 0.821
Pb 0.441 0.846 0.533
Pb 0.358 0.145 0.401
Pb 0.546 0.268 0.857
Pb 0.184 0.336 0.560
Pb 0.623 0.632 0.383
O 0.259 0.121 0.624
O 0.261 0.831 0.911
O 0.836 0.587 0.004
O 0.467 0.211 0.114
O 0.860 0.276 0.267
O 0.872 0.996 0.521
O 0.323 0.921 0.696
O 0.705 0.040 0.813
O 0.376 0.404 0.104
O 0.039 0.022 0.164
O 0.479 0.954 0.351
O 0.765 0.272 0.461
O 0.990 0.640 0.650
O 0.975 0.348 0.950
O 0.094 0.111 0.967
O 0.214 0.716 0.119
O 0.600 0.828 0.236
O 0.606 0.507 0.550
O 0.049 0.438 0.736
O 0.436 0.556 0.836
O 0.657 0.938 0.014
O 0.764 0.529 0.205
O 0.219 0.448 0.377
O 0.041 0.765 0.415
Ga has 4 to 6 O at 1.84–2.18 Å; Ir has 6 O at 1.90–2.10 Å; Pb has 4 to 8 O at 2.23–2.89 Å (uncounted ones from 2.80).
By those neighbours, the Ga polyhedra share corners and edges with one another and form chains; the Ir polyhedra share corners and edges with one another and form chains; the Pb polyhedra share corners, edges and faces with one another and form chains and sheets. All the bonds between cations and anions together form a three-dimensional network.

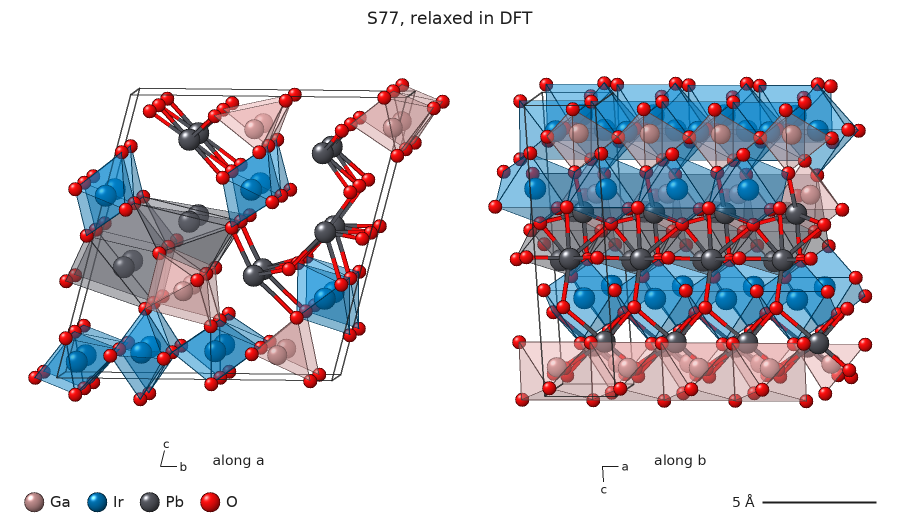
S77, relaxed in DFT, seen along a (left) and along b (right), with its conventional cell outlined. Polyhedra are drawn round Ga, Ir and Pb where four to nine neighbours enclose it.

Volume 12.66 Å³/atom. Energy +22.5 meV/atom above DFT's lowest, where the learned potential had +24.4 above its own lowest of these.
On the final k-mesh, 11×3×3, the largest force is 0.041 eV/Å.
It is a metal, with 0.203 states per eV and atom at the Fermi level (0.089 up and 0.113 down), whose weight in the atoms' spheres is 58% Ir d and 34% O p.
The net moment's size is 3.59 μB for the 40 atoms, with O -0.08 to 0.22 and Ir -0.06 to 0.89 in the atoms' spheres.
The relaxation and the bands in r²SCAN+rVV10 took 19007 s on 16 CPU cores (AMD EPYC).
The density of states per eV and atom, smeared by 0.1 eV, against the energy in eV from the Fermi level. An orbital's share counts only what lies in the atoms' spheres. Energies with no states are left out. Columns: total, O p, Ga s, Ir s, Ir d, Pb p, up, down.
-8.0: 0.25 0.10 0.01 0.02 0.04 0.00 0.12 0.13
-7.8: 0.31 0.13 0.01 0.03 0.06 0.00 0.18 0.13
-7.6: 0.45 0.20 0.01 0.03 0.09 0.00 0.23 0.22
-7.4: 0.44 0.20 0.01 0.05 0.09 0.00 0.22 0.22
-7.2: 0.49 0.22 0.01 0.05 0.11 0.00 0.26 0.22
-7.0: 0.60 0.27 0.01 0.06 0.12 0.01 0.31 0.29
-6.8: 0.55 0.25 0.01 0.05 0.11 0.01 0.27 0.28
-6.6: 0.52 0.24 0.01 0.04 0.10 0.01 0.27 0.26
-6.4: 0.51 0.24 0.01 0.04 0.09 0.01 0.25 0.26
-6.2: 0.51 0.24 0.01 0.04 0.08 0.01 0.27 0.24
-6.0: 0.51 0.24 0.01 0.03 0.08 0.01 0.25 0.26
-5.8: 0.56 0.27 0.01 0.03 0.08 0.01 0.29 0.27
-5.6: 0.63 0.32 0.01 0.03 0.09 0.01 0.32 0.31
-5.4: 0.61 0.31 0.01 0.02 0.08 0.01 0.32 0.30
-5.2: 0.61 0.32 0.01 0.02 0.08 0.01 0.31 0.30
-5.0: 0.57 0.31 0.00 0.02 0.07 0.01 0.26 0.31
-4.8: 0.52 0.29 0.00 0.01 0.06 0.01 0.26 0.26
-4.6: 0.59 0.33 0.00 0.01 0.06 0.01 0.31 0.28
-4.4: 0.67 0.38 0.00 0.01 0.07 0.01 0.34 0.33
-4.2: 0.64 0.38 0.00 0.01 0.06 0.01 0.32 0.33
-4.0: 0.67 0.40 0.00 0.01 0.05 0.01 0.34 0.33
-3.8: 0.64 0.39 0.00 0.01 0.05 0.01 0.33 0.31
-3.6: 0.68 0.42 0.00 0.01 0.05 0.01 0.36 0.32
-3.4: 0.67 0.42 0.00 0.00 0.05 0.01 0.33 0.34
-3.2: 0.65 0.41 0.00 0.00 0.04 0.01 0.33 0.32
-3.0: 0.67 0.44 0.00 0.00 0.04 0.01 0.35 0.32
-2.8: 0.55 0.36 0.00 0.00 0.03 0.01 0.27 0.28
-2.6: 0.46 0.29 0.00 0.00 0.03 0.01 0.22 0.24
-2.4: 0.44 0.27 0.00 0.00 0.03 0.01 0.18 0.26
-2.2: 0.42 0.24 0.00 0.00 0.06 0.01 0.21 0.21
-2.0: 0.44 0.20 0.00 0.01 0.12 0.01 0.23 0.21
-1.8: 0.43 0.14 0.00 0.01 0.19 0.01 0.22 0.21
-1.6: 0.49 0.13 0.00 0.02 0.27 0.01 0.24 0.26
-1.4: 0.51 0.12 0.00 0.02 0.29 0.01 0.29 0.22
-1.2: 0.53 0.14 0.00 0.02 0.29 0.01 0.32 0.21
-1.0: 0.55 0.15 0.00 0.02 0.31 0.01 0.30 0.25
-0.8: 0.45 0.13 0.00 0.01 0.25 0.00 0.19 0.26
-0.6: 0.37 0.10 0.00 0.01 0.20 0.00 0.18 0.19
-0.4: 0.37 0.11 0.00 0.00 0.19 0.01 0.22 0.15
-0.2: 0.22 0.07 0.00 0.00 0.11 0.00 0.13 0.09
0.0: 0.18 0.06 0.00 0.00 0.09 0.00 0.08 0.10
0.2: 0.28 0.08 0.00 0.00 0.15 0.01 0.08 0.20
0.4: 0.19 0.05 0.00 0.00 0.10 0.00 0.03 0.16
0.6: 0.13 0.04 0.00 0.00 0.06 0.00 0.00 0.13
0.8: 0.06 0.02 0.00 0.00 0.02 0.00 0.01 0.05
1.0: 0.04 0.01 0.00 0.00 0.01 0.01 0.03 0.01
1.2: 0.04 0.01 0.00 0.00 0.01 0.01 0.01 0.03
1.4: 0.01 0.00 0.00 0.00 0.00 0.00 0.00 0.01
1.6: 0.05 0.01 0.00 0.00 0.01 0.01 0.04 0.01
1.8: 0.18 0.02 0.01 0.00 0.05 0.03 0.10 0.08
2.0: 0.22 0.03 0.01 0.00 0.08 0.03 0.12 0.10
2.2: 0.32 0.05 0.01 0.00 0.12 0.04 0.18 0.13
2.4: 0.34 0.06 0.01 0.00 0.12 0.04 0.16 0.18
2.6: 0.30 0.06 0.01 0.00 0.11 0.03 0.15 0.15
2.8: 0.29 0.06 0.01 0.00 0.10 0.04 0.14 0.15
3.0: 0.29 0.06 0.01 0.01 0.10 0.04 0.15 0.14
3.2: 0.37 0.08 0.01 0.01 0.13 0.04 0.18 0.18
3.4: 0.34 0.08 0.01 0.00 0.12 0.03 0.16 0.18
3.6: 0.36 0.09 0.02 0.01 0.12 0.04 0.19 0.17
3.8: 0.42 0.11 0.02 0.01 0.15 0.04 0.22 0.21
4.0: 0.43 0.11 0.02 0.01 0.14 0.05 0.21 0.22
4.2: 0.36 0.09 0.02 0.01 0.11 0.05 0.16 0.20
4.4: 0.33 0.08 0.03 0.01 0.08 0.06 0.16 0.16
4.6: 0.28 0.07 0.03 0.01 0.06 0.05 0.14 0.14
4.8: 0.35 0.08 0.04 0.00 0.05 0.08 0.18 0.17
5.0: 0.32 0.08 0.05 0.00 0.03 0.08 0.15 0.17
5.2: 0.31 0.07 0.06 0.00 0.02 0.08 0.15 0.15
5.4: 0.26 0.06 0.09 0.00 0.02 0.06 0.13 0.14
5.6: 0.25 0.06 0.10 0.00 0.01 0.06 0.13 0.12
5.8: 0.33 0.07 0.11 0.00 0.01 0.09 0.17 0.16
6.0: 0.29 0.06 0.10 0.00 0.01 0.07 0.14 0.15
6.2: 0.26 0.05 0.06 0.00 0.01 0.07 0.13 0.12
6.4: 0.30 0.06 0.06 0.01 0.01 0.09 0.15 0.15
6.6: 0.25 0.05 0.07 0.00 0.00 0.07 0.12 0.13
6.8: 0.19 0.04 0.04 0.00 0.00 0.05 0.09 0.09
7.0: 0.15 0.03 0.03 0.00 0.00 0.03 0.07 0.08
7.2: 0.18 0.03 0.02 0.01 0.00 0.04 0.10 0.08
7.4: 0.22 0.04 0.04 0.02 0.00 0.04 0.10 0.12
7.6: 0.12 0.02 0.07 0.01 0.00 0.02 0.06 0.06
7.8: 0.14 0.02 0.14 0.02 0.00 0.02 0.07 0.07
8.0: 0.18 0.03 0.18 0.04 0.00 0.02 0.09 0.09
8.2: 0.26 0.04 0.46 0.04 0.00 0.04 0.13 0.14
8.4: 0.24 0.03 0.33 0.04 0.00 0.05 0.12 0.12
8.6: 0.28 0.04 0.44 0.05 0.00 0.03 0.15 0.14
8.8: 0.29 0.04 0.46 0.06 0.00 0.03 0.15 0.14
9.0: 0.31 0.05 0.35 0.06 0.00 0.02 0.15 0.16
9.2: 0.31 0.04 0.41 0.07 0.00 0.02 0.15 0.16
9.4: 0.32 0.05 0.41 0.06 0.00 0.02 0.16 0.15

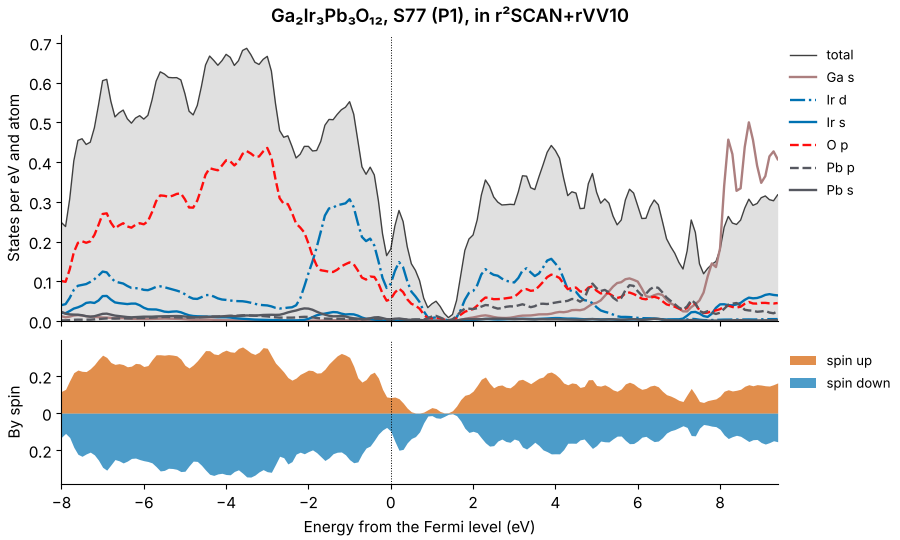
Density of states of S77, smeared by 0.1 eV. It is a metal. No bands along a path were calculated for this cell of 40 atoms. The projection on Ga s passes the total in places, and is unreliable there.
